# The electronic structure of K2Na2Ca10Ag3HgCl28, state by state (part 2 of 2)

The nominal charges in K2Na2Ca10Ag3HgCl28 are K +1, Na +1, Ca +2, Ag +1, Hg +1 and Cl -1. A search with a learned interatomic potential found its low states, of which a few were chosen to stand for the rest. The states were relaxed in DFT (VASP 6.6.1, r²SCAN+rVV10, PAW, a cutoff of 600 eV, no spin-orbit coupling and no U), keeping their symmetry. They were picked by the potential's energies, as the lowest states of the close polymorphs and of some unlike ones, with samples of the orderings, so some low states are left out. The relaxations used a coarser k-mesh than the final energies and bands. Spins started parallel, so other magnetic orders weren't tried here. A structure is given by its space group, its conventional cell in Å and degrees, and one atom of each site, with its Wyckoff position and fractional coordinates. Wave vectors and meshes refer to the primitive cell that was calculated, which isn't always the one printed. An atom's neighbours are those within 1.2 times the distance of its nearest, with each distance scaled by the two atoms' covalent radii, and any within the sum of those radii.

F2-10, an ordered state, has 46 atoms in the cell that was calculated.
Its relaxation, from the learned potential's structure, with the volume in Å³/atom, the pressure in GPa, the largest force in eV/Å and the energy in meV/atom above the last step's:
26.597 +0.05 0.307 +0.90
26.069 +0.66 0.318 +1.57
26.493 +0.06 0.057 +0.13
26.467 +0.07 0.051 +0.05
26.475 +0.08 0.015 0.00
Relaxed:
P1; a 6.466, b 7.456, c 25.416, α 83.8, β 88.5, γ 89.8
K 0.346 0.265 0.384
K 0.021 0.745 0.395
Na 0.543 0.525 0.624
Na 0.935 0.025 0.620
Ca 0.964 0.841 0.865
Ca 0.468 0.339 0.864
Ca 0.441 0.242 0.132
Ca 0.941 0.739 0.132
Ca 0.425 0.883 0.268
Ca 0.929 0.379 0.270
Ca 0.478 0.083 0.726
Ca 0.980 0.583 0.728
Ca 0.453 0.971 0.998
Ca 0.953 0.471 0.998
Ag 0.516 0.819 0.470
Ag 0.053 0.579 0.552
Ag 0.436 0.163 0.533
Hg 0.762 0.129 0.460
Cl 0.793 0.314 0.551
Cl 0.718 0.788 0.553
Cl 0.158 0.018 0.480
Cl 0.308 0.516 0.478
Cl 0.697 0.503 0.085
Cl 0.693 0.003 0.086
Cl 0.217 0.066 0.911
Cl 0.207 0.566 0.911
Cl 0.569 0.881 0.369
Cl 0.804 0.389 0.375
Cl 0.181 0.704 0.635
Cl 0.306 0.200 0.628
Cl 0.235 0.935 0.174
Cl 0.134 0.431 0.174
Cl 0.763 0.570 0.822
Cl 0.677 0.070 0.820
Cl 0.721 0.752 0.952
Cl 0.694 0.251 0.952
Cl 0.214 0.218 0.044
Cl 0.184 0.717 0.044
Cl 0.746 0.695 0.230
Cl 0.613 0.200 0.231
Cl 0.283 0.362 0.768
Cl 0.173 0.861 0.770
Cl 0.794 0.304 0.688
Cl 0.678 0.806 0.688
Cl 0.100 0.062 0.308
Cl 0.245 0.570 0.304
K has 6 or 7 Cl at 2.97–3.71 Å (uncounted ones from 3.62); Na has 6 Cl at 2.72–3.00 Å; Ca has 6 Cl at 2.67–2.80 Å; Ag has 4 Cl at 2.51–2.97 Å; Hg has 3 Cl at 2.73–2.82 Å.
By those neighbours, the K polyhedra share corners, edges and faces with one another and form sheets; the Na polyhedra share corners and edges with one another and form sheets; the Ca polyhedra share corners and edges with one another and form sheets; the Ag polyhedra share corners with one another and form sheets; no two Hg share an anion. All the bonds between cations and anions together form a three-dimensional network.

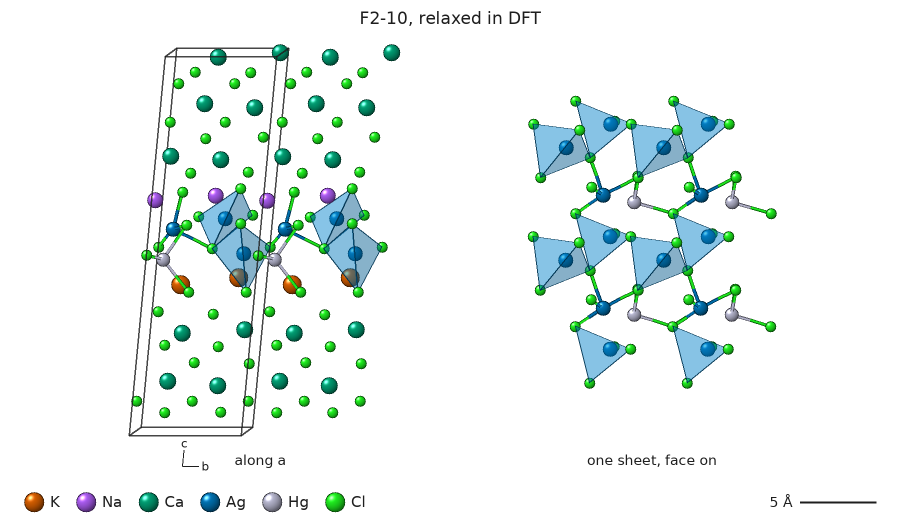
F2-10, relaxed in DFT, seen along a (left) and as one sheet, face on (right), with its conventional cell outlined. Polyhedra are drawn round Ag where four to nine neighbours enclose it, and the bonds of K, Na and Ca are left out.

Volume 26.47 Å³/atom. Energy +5.1 meV/atom above DFT's lowest, where the learned potential had +3.5 above its own lowest of these.
On the final k-mesh, 5×5×2, the largest force is 0.026 eV/Å.
It is a metal, with 0.064 states per eV and atom at the Fermi level, whose weight in the atoms' spheres is 31% Cl p, 31% Ag d and 29% Hg s.
The relaxation and the bands in r²SCAN+rVV10 took 17168 s on 16 CPU cores (AMD EPYC).
The density of states per eV and atom, smeared by 0.1 eV, against the energy in eV from the Fermi level. An orbital's share counts only what lies in the atoms' spheres. Energies with no states are left out. Columns: total, Cl p, Ca d, Ag d, Hg d.
-7.0: 0.10 0.00 0.00 0.00 0.07
-6.8: 0.47 0.01 0.00 0.01 0.36
-6.6: 0.41 0.01 0.00 0.01 0.33
-6.4: 0.10 0.00 0.00 0.00 0.08
-6.0: 0.02 0.00 0.00 0.00 0.00
-5.8: 0.14 0.02 0.00 0.01 0.01
-5.6: 0.05 0.01 0.00 0.01 0.00
-5.2: 0.05 0.01 0.00 0.01 0.00
-5.0: 0.30 0.06 0.00 0.08 0.01
-4.8: 0.23 0.05 0.00 0.06 0.01
-4.6: 0.66 0.16 0.00 0.13 0.01
-4.4: 1.14 0.31 0.01 0.15 0.01
-4.2: 1.25 0.35 0.01 0.14 0.01
-4.0: 1.32 0.39 0.02 0.12 0.01
-3.8: 1.41 0.43 0.02 0.12 0.01
-3.6: 1.56 0.48 0.03 0.16 0.01
-3.4: 1.86 0.60 0.04 0.18 0.01
-3.2: 2.01 0.68 0.04 0.18 0.01
-3.0: 1.80 0.62 0.02 0.16 0.01
-2.8: 1.65 0.59 0.02 0.14 0.01
-2.6: 1.66 0.60 0.01 0.15 0.00
-2.4: 1.55 0.56 0.01 0.18 0.00
-2.2: 1.26 0.44 0.00 0.19 0.00
-2.0: 0.63 0.19 0.00 0.17 0.00
-1.8: 0.30 0.07 0.00 0.12 0.00
-1.6: 0.25 0.06 0.00 0.11 0.00
-1.4: 0.18 0.04 0.00 0.08 0.00
-1.2: 0.13 0.03 0.00 0.06 0.00
-1.0: 0.10 0.02 0.00 0.05 0.00
-0.8: 0.01 0.00 0.00 0.01 0.00
-0.4: 0.01 0.00 0.00 0.00 0.00
-0.2: 0.06 0.01 0.00 0.01 0.00
0.0: 0.06 0.01 0.00 0.01 0.00
0.2: 0.06 0.01 0.00 0.01 0.00
0.4: 0.02 0.00 0.00 0.00 0.00
2.6: 0.04 0.00 0.00 0.00 0.00
2.8: 0.05 0.00 0.00 0.00 0.00
3.0: 0.09 0.01 0.00 0.00 0.00
3.2: 0.05 0.00 0.00 0.00 0.00
3.4: 0.08 0.01 0.00 0.00 0.00
3.6: 0.09 0.01 0.00 0.00 0.00
3.8: 0.07 0.01 0.00 0.00 0.00
4.0: 0.08 0.01 0.01 0.00 0.00
4.2: 0.21 0.01 0.07 0.00 0.00
4.4: 0.58 0.01 0.27 0.00 0.00
4.6: 1.01 0.02 0.49 0.00 0.00
4.8: 1.21 0.03 0.60 0.00 0.00
5.0: 1.25 0.03 0.62 0.00 0.00
5.2: 1.24 0.03 0.63 0.00 0.00
5.4: 1.17 0.03 0.61 0.00 0.00
5.6: 0.91 0.03 0.43 0.00 0.00
5.8: 0.57 0.02 0.21 0.00 0.00
6.0: 0.78 0.02 0.33 0.00 0.00

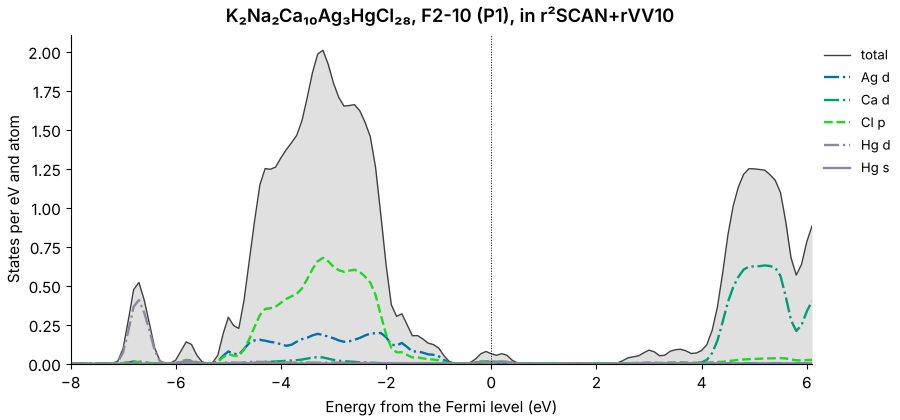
Density of states of F2-10, smeared by 0.1 eV. It is a metal. No bands along a path were calculated for this cell of 46 atoms.

F2-238, an ordering of polymorph F2, has 46 atoms in the cell that was calculated.
Relaxed:
P1; a 6.426, b 7.507, c 25.424, α 97.8, β 91.0, γ 90.3
K 0.559 0.019 0.454
K 0.353 0.582 0.549
Na 0.005 0.109 0.564
Na 0.038 0.086 0.373
Ca 0.946 0.761 0.866
Ca 0.450 0.259 0.866
Ca 0.466 0.388 0.135
Ca 0.964 0.883 0.135
Ca 0.468 0.135 0.269
Ca 0.981 0.636 0.274
Ca 0.440 0.888 0.727
Ca 0.937 0.386 0.730
Ca 0.460 0.006 0.001
Ca 0.958 0.507 0.000
Ag 0.488 0.533 0.391
Ag 0.480 0.222 0.629
Ag 0.901 0.710 0.628
Hg 0.861 0.524 0.456
Cl 0.770 0.804 0.541
Cl 0.666 0.298 0.549
Cl 0.138 0.235 0.473
Cl 0.238 0.720 0.448
Cl 0.718 0.606 0.087
Cl 0.705 0.106 0.089
Cl 0.212 0.020 0.912
Cl 0.190 0.520 0.910
Cl 0.665 0.233 0.364
Cl 0.782 0.763 0.364
Cl 0.129 0.402 0.636
Cl 0.249 0.910 0.631
Cl 0.239 0.137 0.178
Cl 0.190 0.631 0.180
Cl 0.721 0.465 0.820
Cl 0.666 0.964 0.820
Cl 0.714 0.745 0.953
Cl 0.696 0.244 0.953
Cl 0.228 0.293 0.045
Cl 0.195 0.793 0.046
Cl 0.764 0.899 0.229
Cl 0.684 0.400 0.228
Cl 0.241 0.194 0.770
Cl 0.145 0.695 0.770
Cl 0.753 0.073 0.686
Cl 0.631 0.580 0.686
Cl 0.184 0.374 0.319
Cl 0.284 0.872 0.313
K has 6 Cl at 2.94–3.30 Å; Na has 5 Cl at 2.62–2.90 Å; Ca has 6 Cl at 2.67–2.79 Å; Ag has 4 or 5 Cl at 2.49–3.02 Å (uncounted ones from 3.07); Hg has 6 Cl at 2.85–3.36 Å.
By those neighbours, the K polyhedra share edges with one another and form chains; the Na polyhedra share corners with one another and form isolated groups; the Ca polyhedra share corners and edges with one another and form sheets; the Ag polyhedra share corners with one another and form isolated groups and sheets; no two Hg share an anion. All the bonds between cations and anions together form a three-dimensional network.
Volume 26.41 Å³/atom. Energy +9.7 meV/atom above DFT's lowest, where the learned potential had +7.3 above its own lowest of these.
On the final k-mesh, 5×5×2, the largest force is 0.028 eV/Å.
The gap is 0.12 eV, and the smallest direct one 1.26 eV.
The valence top lies at k = (0.400, 0.400, 0.000) in the calculated cell's axes in the up spin, and is 43% Hg s, 34% Cl p and 18% Ag d. Its inverse masses along x, y and z are 0.39, 0.40 and 0.01 per electron mass.
The conduction bottom lies at k = (0.000, 0.000, 0.000) in the calculated cell's axes in the down spin, and is 47% Hg s, 29% Cl p, 14% Ag d and 5% Cl s. Its inverse masses along x, y and z are 0.93, 1.07 and 0.01 per electron mass.
The net moment's size is 0.96 μB for the 46 atoms, with Ag 0.00 to 0.07 and Hg 0.26 in the atoms' spheres.
The relaxation and the bands in r²SCAN+rVV10 took 32359 s on 16 CPU cores (AMD EPYC), not counting earlier runs of it.

F2-31, an ordering of polymorph F2, has 46 atoms in the cell that was calculated.
Relaxed:
P1; a 6.352, b 7.539, c 25.611, α 82.0, β 89.4, γ 89.8
K 0.052 0.536 0.541
K 0.360 0.041 0.544
Na 0.511 0.589 0.633
Na 0.955 0.076 0.650
Ca 0.963 0.886 0.867
Ca 0.468 0.384 0.868
Ca 0.457 0.257 0.136
Ca 0.954 0.753 0.136
Ca 0.442 0.887 0.270
Ca 0.950 0.384 0.273
Ca 0.468 0.145 0.730
Ca 0.965 0.639 0.730
Ca 0.459 0.007 0.002
Ca 0.961 0.509 0.001
Ag 0.513 0.618 0.434
Ag 0.427 0.134 0.394
Ag 0.012 0.654 0.390
Hg 0.795 0.084 0.453
Cl 0.834 0.167 0.552
Cl 0.589 0.676 0.530
Cl 0.139 0.861 0.453
Cl 0.253 0.350 0.451
Cl 0.714 0.520 0.088
Cl 0.699 0.019 0.089
Cl 0.217 0.107 0.913
Cl 0.210 0.609 0.912
Cl 0.655 0.869 0.362
Cl 0.748 0.401 0.368
Cl 0.137 0.758 0.634
Cl 0.304 0.270 0.635
Cl 0.221 0.969 0.179
Cl 0.179 0.463 0.181
Cl 0.757 0.623 0.824
Cl 0.673 0.122 0.823
Cl 0.721 0.791 0.954
Cl 0.704 0.289 0.955
Cl 0.223 0.251 0.047
Cl 0.195 0.749 0.047
Cl 0.726 0.676 0.226
Cl 0.678 0.176 0.227
Cl 0.281 0.425 0.771
Cl 0.136 0.935 0.766
Cl 0.788 0.366 0.690
Cl 0.641 0.859 0.691
Cl 0.169 0.094 0.317
Cl 0.246 0.587 0.312
K has 7 Cl at 3.09–3.58 Å; Na has 5 Cl at 2.62–2.82 Å; Ca has 6 Cl at 2.67–2.78 Å; Ag has 5 Cl at 2.54–3.07 Å; Hg has 4 Cl at 2.71–3.16 Å.
By those neighbours, the K polyhedra share corners and faces with one another and form sheets; the Na polyhedra share corners with one another and form sheets; the Ca polyhedra share corners and edges with one another and form sheets; the Ag polyhedra share corners and edges with one another and form sheets; no two Hg share an anion. All the bonds between cations and anions together form a three-dimensional network.
Volume 26.40 Å³/atom. Energy +6.4 meV/atom above DFT's lowest, where the learned potential had +3.9 above its own lowest of these.
On the final k-mesh, 5×5×2, the largest force is 0.039 eV/Å.
The gap is 0.17 eV, and the smallest direct one 1.10 eV.
The valence top lies at k = (-0.400, 0.400, 0.000) in the calculated cell's axes in the up spin, and is 39% Hg s, 34% Cl p and 21% Ag d. Its inverse masses along x, y and z are 0.26, 0.35 and 0.01 per electron mass.
The conduction bottom lies at k = (0.000, 0.000, 0.000) in the calculated cell's axes in the down spin, and is 38% Hg s, 30% Cl p, 19% Ag d and 5% Cl s. Its inverse masses along x, y and z are 0.66, 1.00 and 0.01 per electron mass.
The net moment's size is 0.98 μB for the 46 atoms, with Ag 0.01 to 0.09, Hg 0.24 and Cl 0.00 to 0.07 in the atoms' spheres.
The relaxation and the bands in r²SCAN+rVV10 took 19500 s on 16 CPU cores (AMD EPYC), not counting earlier runs of it.

F2-98, an ordering of polymorph F2, has 46 atoms in the cell that was calculated.
Relaxed:
P1; a 6.637, b 7.409, c 24.744, α 83.3, β 89.8, γ 89.6
K 0.476 0.383 0.556
K 0.899 0.922 0.395
Na 0.504 0.450 0.376
Na 0.999 0.260 0.629
Ca 0.968 0.137 0.135
Ca 0.471 0.635 0.136
Ca 0.468 0.746 0.863
Ca 0.970 0.252 0.863
Ca 0.469 0.127 0.728
Ca 0.978 0.632 0.721
Ca 0.473 0.905 0.274
Ca 0.972 0.396 0.275
Ca 0.467 0.022 0.000
Ca 0.977 0.521 0.000
Ag 0.973 0.381 0.462
Ag 0.809 0.859 0.545
Ag 0.395 0.867 0.471
Hg 0.398 0.846 0.585
Cl 0.673 0.599 0.461
Cl 0.640 0.124 0.472
Cl 0.109 0.129 0.536
Cl 0.128 0.645 0.513
Cl 0.742 0.501 0.909
Cl 0.697 0.003 0.908
Cl 0.220 0.908 0.088
Cl 0.222 0.407 0.088
Cl 0.662 0.086 0.635
Cl 0.790 0.591 0.626
Cl 0.138 0.292 0.375
Cl 0.311 0.796 0.371
Cl 0.240 0.037 0.817
Cl 0.198 0.541 0.815
Cl 0.776 0.418 0.177
Cl 0.665 0.919 0.176
Cl 0.744 0.233 0.044
Cl 0.698 0.733 0.044
Cl 0.233 0.776 0.952
Cl 0.209 0.277 0.951
Cl 0.780 0.319 0.764
Cl 0.682 0.819 0.769
Cl 0.283 0.612 0.234
Cl 0.154 0.110 0.233
Cl 0.774 0.673 0.311
Cl 0.653 0.186 0.314
Cl 0.179 0.932 0.678
Cl 0.283 0.431 0.676
K has 6 or 7 Cl at 2.96–3.29 Å; Na has 5 Cl at 2.58–2.85 Å; Ca has 6 Cl at 2.67–2.80 Å; Ag has 4 to 6 Cl at 2.52–3.13 Å; Hg has 5 Cl at 2.86–3.30 Å.
By those neighbours, the K polyhedra share corners with one another and form chains; no two Na share an anion; the Ca polyhedra share corners and edges with one another and form sheets; the Ag polyhedra share corners and edges with one another and form sheets; no two Hg share an anion. All the bonds between cations and anions together form a three-dimensional network.
Volume 26.27 Å³/atom. Energy +7.2 meV/atom above DFT's lowest, where the learned potential had +5.9 above its own lowest of these.
On the final k-mesh, 5×5×2, the largest force is 0.030 eV/Å.
It is a metal, with 0.085 states per eV and atom at the Fermi level (0.043 up and 0.043 down), whose weight in the atoms' spheres is 35% Hg s, 30% Cl p and 29% Ag d.
The net moment's size is 0.29 μB for the 46 atoms, with Hg 0.07 in the atoms' spheres.
The relaxation and the bands in r²SCAN+rVV10 took 2561 s on 60 CPU cores (AMD EPYC), not counting earlier runs of it.

F3-1, an ordered state, has 46 atoms in the cell that was calculated.
Its relaxation, from the learned potential's structure, with the volume in Å³/atom, the pressure in GPa, the largest force in eV/Å and the energy in meV/atom above the last step's:
26.347 +0.03 0.226 +0.51
25.823 +0.65 0.241 +1.06
26.218 +0.07 0.040 +0.07
26.198 +0.06 0.018 +0.04
26.198 +0.06 0.128 +0.40
26.725 -0.50 0.138 +1.29
26.175 +0.07 0.077 +0.06
26.174 +0.13 0.078 +0.04
26.189 +0.10 0.030 0.00
Relaxed:
P1; a 6.525, b 7.545, c 24.554, α 85.4, β 88.8, γ 89.9
K 0.094 0.455 0.547
K 0.055 0.375 0.262
Na 0.523 0.235 0.353
Na 0.015 0.094 0.428
Ca 0.537 0.611 0.428
Ca 0.020 0.821 0.140
Ca 0.520 0.326 0.143
Ca 0.541 0.404 0.865
Ca 0.035 0.909 0.865
Ca 0.551 0.127 0.723
Ca 0.041 0.625 0.730
Ca 0.471 0.877 0.259
Ca 0.527 0.049 0.002
Ca 0.034 0.547 0.001
Ag 0.616 0.581 0.631
Ag 0.091 0.979 0.597
Ag 0.030 0.723 0.361
Hg 0.454 0.998 0.536
Cl 0.191 0.773 0.460
Cl 0.351 0.292 0.453
Cl 0.845 0.113 0.530
Cl 0.682 0.644 0.528
Cl 0.271 0.631 0.910
Cl 0.297 0.133 0.912
Cl 0.718 0.040 0.100
Cl 0.842 0.528 0.102
Cl 0.349 0.220 0.632
Cl 0.248 0.689 0.635
Cl 0.851 0.413 0.385
Cl 0.692 0.914 0.376
Cl 0.770 0.148 0.818
Cl 0.804 0.654 0.820
Cl 0.345 0.623 0.182
Cl 0.222 0.089 0.181
Cl 0.238 0.819 0.045
Cl 0.319 0.323 0.046
Cl 0.777 0.318 0.955
Cl 0.789 0.818 0.957
Cl 0.263 0.893 0.771
Cl 0.333 0.394 0.771
Cl 0.649 0.210 0.244
Cl 0.850 0.743 0.241
Cl 0.201 0.041 0.325
Cl 0.377 0.574 0.325
Cl 0.849 0.362 0.681
Cl 0.783 0.874 0.677
K has 7 Cl at 2.98–3.64 Å; Na has 6 Cl at 2.68–2.88 Å; Ca has 6 Cl at 2.66–2.92 Å; Ag has 4 or 5 Cl at 2.47–2.85 Å; Hg has 5 Cl at 2.69–3.15 Å.
By those neighbours, no two K share an anion; the Na polyhedra share edges with one another and form chains; the Ca polyhedra share corners and edges with one another and form sheets; the Ag polyhedra share corners with one another and form isolated groups and chains; no two Hg share an anion. All the bonds between cations and anions together form a three-dimensional network.

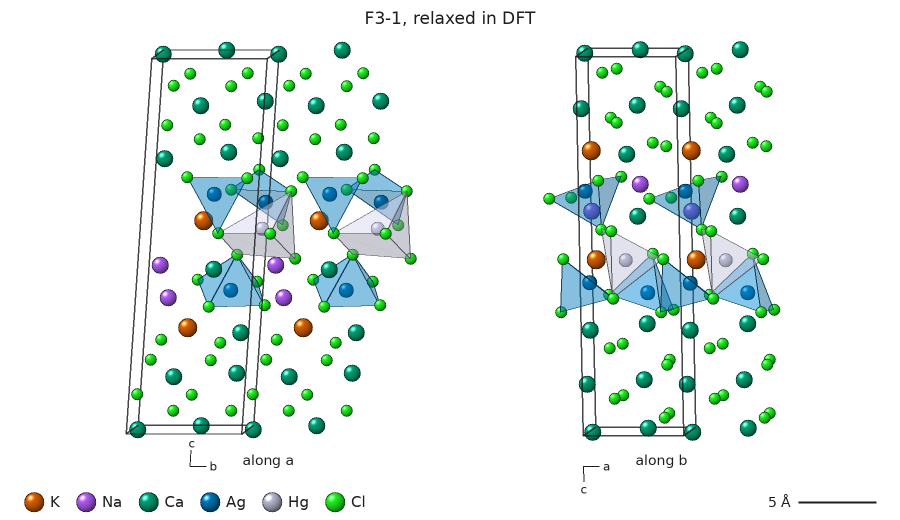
F3-1, relaxed in DFT, seen along a (left) and along b (right), with its conventional cell outlined. Polyhedra are drawn round Ag and Hg, and the bonds of K, Na and Ca are left out.

Volume 26.19 Å³/atom. Energy +1.5 meV/atom above DFT's lowest, where the learned potential had 0.0 above its own lowest of these.
On the final k-mesh, 5×5×2, the largest force is 0.023 eV/Å.
It is a metal, with 0.070 states per eV and atom at the Fermi level (0.035 up and 0.035 down), whose weight in the atoms' spheres is 44% Hg s, 31% Cl p and 18% Ag d.
The net moment's size is 0.00 μB for the 46 atoms.
The relaxation and the bands in r²SCAN+rVV10 took 28846 s on 60 CPU cores (Intel(R) Xeon(R) Processor), not counting earlier runs of it.
The density of states per eV and atom, smeared by 0.1 eV, against the energy in eV from the Fermi level. An orbital's share counts only what lies in the atoms' spheres. Energies with no states are left out. Columns: total, Cl p, Ca d, Ag d, Hg d, up, down.
-6.8: 0.02 0.00 0.00 0.00 0.01 0.01 0.01
-6.6: 0.18 0.01 0.00 0.01 0.12 0.09 0.09
-6.4: 0.25 0.01 0.00 0.01 0.19 0.12 0.12
-6.2: 0.47 0.01 0.00 0.01 0.38 0.23 0.23
-6.0: 0.18 0.00 0.00 0.00 0.15 0.09 0.09
-5.8: 0.01 0.00 0.00 0.00 0.00 0.00 0.00
-5.6: 0.11 0.02 0.00 0.02 0.00 0.05 0.05
-5.4: 0.22 0.05 0.00 0.02 0.01 0.11 0.11
-5.2: 0.50 0.14 0.00 0.02 0.01 0.25 0.25
-5.0: 0.95 0.28 0.01 0.05 0.01 0.48 0.48
-4.8: 1.14 0.34 0.01 0.09 0.01 0.57 0.57
-4.6: 1.47 0.44 0.02 0.13 0.01 0.73 0.73
-4.4: 1.51 0.46 0.02 0.13 0.01 0.76 0.76
-4.2: 1.56 0.50 0.03 0.11 0.01 0.78 0.78
-4.0: 1.75 0.59 0.03 0.12 0.01 0.88 0.88
-3.8: 1.73 0.60 0.03 0.11 0.01 0.86 0.86
-3.6: 1.78 0.63 0.02 0.12 0.01 0.89 0.89
-3.4: 1.76 0.63 0.02 0.14 0.01 0.88 0.88
-3.2: 1.61 0.58 0.01 0.15 0.01 0.80 0.80
-3.0: 1.50 0.56 0.01 0.12 0.01 0.75 0.75
-2.8: 0.89 0.31 0.00 0.12 0.01 0.45 0.45
-2.6: 0.81 0.18 0.00 0.34 0.01 0.41 0.41
-2.4: 0.71 0.16 0.00 0.30 0.01 0.35 0.35
-2.2: 0.26 0.06 0.00 0.10 0.00 0.13 0.13
-2.0: 0.28 0.06 0.00 0.13 0.00 0.14 0.14
-1.8: 0.30 0.06 0.00 0.14 0.00 0.15 0.15
-1.6: 0.29 0.06 0.00 0.14 0.00 0.14 0.14
-1.4: 0.25 0.05 0.00 0.12 0.00 0.13 0.13
-1.2: 0.15 0.03 0.00 0.08 0.00 0.08 0.08
-0.4: 0.01 0.00 0.00 0.00 0.00 0.00 0.00
-0.2: 0.06 0.01 0.00 0.01 0.00 0.03 0.03
0.0: 0.07 0.01 0.00 0.01 0.00 0.04 0.04
0.2: 0.07 0.01 0.00 0.01 0.00 0.03 0.03
0.4: 0.01 0.00 0.00 0.00 0.00 0.01 0.01
3.0: 0.02 0.00 0.00 0.00 0.00 0.01 0.01
3.2: 0.11 0.01 0.00 0.00 0.00 0.05 0.05
3.4: 0.16 0.01 0.02 0.00 0.00 0.08 0.08
3.6: 0.41 0.01 0.15 0.00 0.00 0.21 0.21
3.8: 0.76 0.02 0.32 0.00 0.00 0.38 0.38
4.0: 0.91 0.02 0.44 0.00 0.00 0.45 0.45
4.2: 0.99 0.02 0.51 0.00 0.00 0.49 0.49
4.4: 1.11 0.03 0.57 0.00 0.00 0.56 0.56
4.6: 1.34 0.03 0.72 0.00 0.00 0.67 0.67
4.8: 1.28 0.04 0.72 0.00 0.00 0.64 0.64
5.0: 0.79 0.03 0.39 0.00 0.00 0.40 0.40
5.2: 0.74 0.02 0.31 0.00 0.00 0.37 0.37
5.4: 0.86 0.03 0.39 0.00 0.00 0.43 0.43

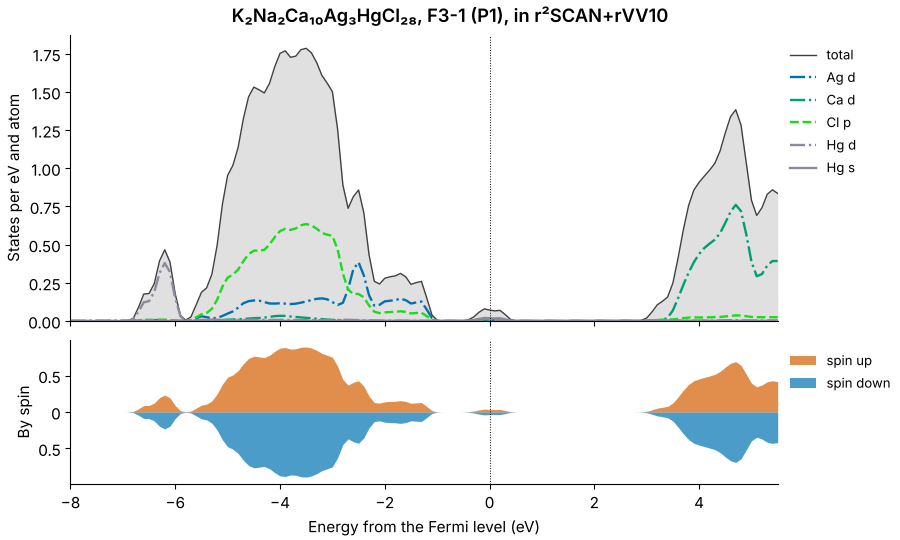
Density of states of F3-1, smeared by 0.1 eV. It is a metal. No bands along a path were calculated for this cell of 46 atoms.

F3-137, an ordering of polymorph F3, has 46 atoms in the cell that was calculated.
Relaxed:
P1; a 6.736, b 7.367, c 24.353, α 93.6, β 91.5, γ 90.0
K 0.904 0.532 0.544
K 0.955 0.613 0.261
Na 0.519 0.027 0.545
Na 0.409 0.457 0.626
Ca 0.444 0.394 0.425
Ca 0.979 0.171 0.136
Ca 0.470 0.668 0.140
Ca 0.443 0.589 0.864
Ca 0.966 0.086 0.866
Ca 0.445 0.882 0.722
Ca 0.936 0.377 0.724
Ca 0.519 0.126 0.257
Ca 0.469 0.958 0.998
Ca 0.954 0.464 0.996
Ag 0.682 0.856 0.386
Ag 0.962 0.962 0.631
Ag 0.946 0.237 0.380
Hg 0.062 0.917 0.439
Cl 0.748 0.214 0.473
Cl 0.589 0.718 0.471
Cl 0.152 0.866 0.544
Cl 0.291 0.331 0.525
Cl 0.719 0.360 0.905
Cl 0.693 0.859 0.907
Cl 0.287 0.968 0.096
Cl 0.145 0.478 0.097
Cl 0.619 0.781 0.625
Cl 0.751 0.270 0.627
Cl 0.107 0.549 0.391
Cl 0.354 0.070 0.367
Cl 0.248 0.874 0.817
Cl 0.150 0.373 0.819
Cl 0.663 0.370 0.179
Cl 0.776 0.894 0.173
Cl 0.778 0.166 0.037
Cl 0.647 0.658 0.039
Cl 0.203 0.704 0.950
Cl 0.214 0.204 0.952
Cl 0.768 0.073 0.765
Cl 0.617 0.573 0.761
Cl 0.351 0.788 0.239
Cl 0.164 0.263 0.233
Cl 0.845 0.982 0.308
Cl 0.629 0.437 0.329
Cl 0.129 0.658 0.680
Cl 0.250 0.170 0.682
K has 6 or 7 Cl at 2.98–3.36 Å; Na has 5 or 6 Cl at 2.67–3.00 Å; Ca has 6 or 7 Cl at 2.66–3.12 Å; Ag has 3 or 5 Cl at 2.44–3.03 Å; Hg has 4 Cl at 2.66–3.13 Å.
By those neighbours, no two K share an anion; the Na polyhedra share corners and edges with one another and form chains; the Ca polyhedra share corners and edges with one another and form sheets; the Ag polyhedra share corners with one another and form isolated groups and chains; no two Hg share an anion. All the bonds between cations and anions together form a three-dimensional network.
Volume 26.21 Å³/atom. Energy +7.3 meV/atom above DFT's lowest, where the learned potential had +6.4 above its own lowest of these.
On the final k-mesh, 5×5×2, the largest force is 0.041 eV/Å.
The gap is 0.32 eV, and the smallest direct one 1.46 eV.
The valence top lies at k = (0.200, 0.400, 0.000) in the calculated cell's axes in the up spin, and is 38% Hg s, 32% Cl p and 25% Ag d. Its inverse masses along x, y and z are 0.08, 0.40 and 0.00 per electron mass.
The conduction bottom lies at k = (0.000, 0.000, 0.000) in the calculated cell's axes in the down spin, and is 37% Hg s, 31% Cl p, 22% Ag d and 4% Cl s. Its inverse masses along x, y and z are 0.14, 0.56 and 0.02 per electron mass.
The net moment's size is 0.99 μB for the 46 atoms, with Ag 0.01 to 0.07, Hg 0.24 and Cl 0.00 to 0.07 in the atoms' spheres.
The relaxation and the bands in r²SCAN+rVV10 took 5966 s on 60 CPU cores (AMD EPYC), not counting earlier runs of it.

F3-18, an ordering of polymorph F3, has 46 atoms in the cell that was calculated.
Its relaxation, from the learned potential's structure, with the volume in Å³/atom, the pressure in GPa, the largest force in eV/Å and the energy in meV/atom above the last step's:
26.336 +0.04 0.193 +0.49
25.812 +0.60 0.221 +1.12
26.295 -0.03 0.069 +0.13
26.197 +0.04 0.060 +0.05
26.293 -0.03 0.028 0.00
Relaxed:
P1; a 6.781, b 7.359, c 24.241, α 90.8, β 90.5, γ 90.0
K 0.409 0.510 0.605
K 0.946 0.584 0.260
Na 0.910 0.466 0.516
Na 0.997 0.023 0.623
Ca 0.415 0.340 0.423
Ca 0.982 0.161 0.137
Ca 0.469 0.657 0.140
Ca 0.460 0.622 0.864
Ca 0.976 0.123 0.864
Ca 0.467 0.938 0.725
Ca 0.962 0.440 0.722
Ca 0.513 0.090 0.254
Ca 0.480 0.973 0.997
Ca 0.960 0.476 0.997
Ag 0.461 0.969 0.540
Ag 0.668 0.821 0.395
Ag 0.906 0.198 0.379
Hg 0.045 0.898 0.443
Cl 0.710 0.166 0.478
Cl 0.574 0.643 0.477
Cl 0.114 0.772 0.542
Cl 0.227 0.242 0.518
Cl 0.720 0.377 0.908
Cl 0.721 0.876 0.909
Cl 0.293 0.967 0.097
Cl 0.145 0.476 0.098
Cl 0.637 0.867 0.626
Cl 0.822 0.362 0.620
Cl 0.074 0.504 0.397
Cl 0.344 0.017 0.369
Cl 0.284 0.930 0.824
Cl 0.156 0.427 0.821
Cl 0.662 0.355 0.181
Cl 0.769 0.883 0.176
Cl 0.776 0.178 0.041
Cl 0.663 0.673 0.042
Cl 0.228 0.713 0.954
Cl 0.211 0.214 0.954
Cl 0.792 0.126 0.763
Cl 0.642 0.625 0.764
Cl 0.343 0.757 0.240
Cl 0.157 0.233 0.235
Cl 0.828 0.939 0.312
Cl 0.611 0.396 0.329
Cl 0.152 0.738 0.687
Cl 0.269 0.223 0.684
K has 7 Cl at 2.99–3.48 Å; Na has 5 or 6 Cl at 2.70–3.10 Å; Ca has 6 or 7 Cl at 2.67–3.07 Å; Ag has 3 to 5 Cl at 2.46–2.93 Å; Hg has 4 Cl at 2.64–3.12 Å.
By those neighbours, no two K share an anion; the Na polyhedra share corners with one another and form chains; the Ca polyhedra share corners and edges with one another and form sheets; the Ag polyhedra share corners with one another and form isolated groups; no two Hg share an anion. All the bonds between cations and anions together form a three-dimensional network.

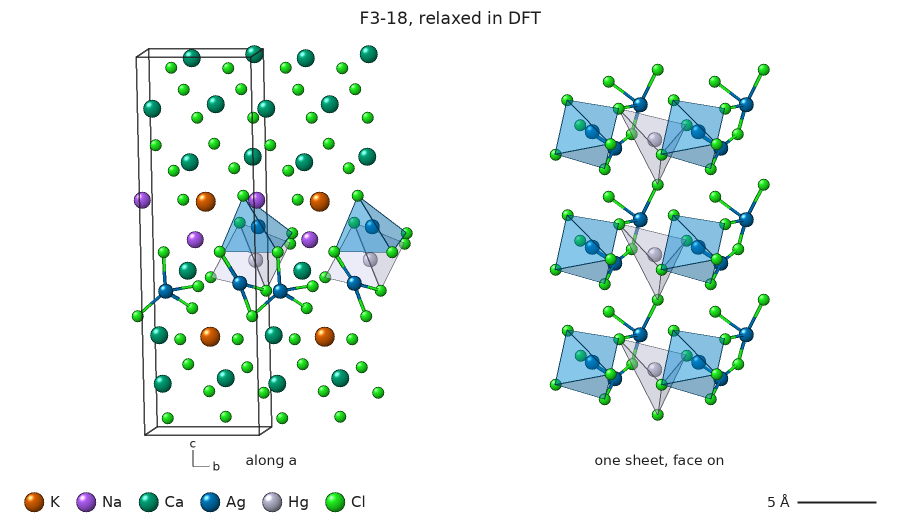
F3-18, relaxed in DFT, seen along a (left) and as one sheet, face on (right), with its conventional cell outlined. Polyhedra are drawn round Ag and Hg where four to nine neighbours enclose it, and the bonds of K, Na and Ca are left out.

Volume 26.29 Å³/atom. Energy +5.1 meV/atom above DFT's lowest, where the learned potential had +3.6 above its own lowest of these.
On the final k-mesh, 5×5×2, the largest force is 0.028 eV/Å.
The gap is 0.22 eV, and the smallest direct one 1.37 eV.
The valence top lies at k = (0.000, 0.400, 0.000) in the calculated cell's axes in the up spin, and is 36% Hg s, 34% Cl p and 25% Ag d. Its inverse masses along x, y and z are 0.09, 0.64 and 0.00 per electron mass.
The conduction bottom lies at k = (0.000, 0.000, 0.000) in the calculated cell's axes in the down spin, and is 35% Hg s, 33% Cl p, 23% Ag d and 4% Cl s. Its inverse masses along x, y and z are 0.09, 0.85 and 0.02 per electron mass.
The net moment's size is 0.97 μB for the 46 atoms, with Cl 0.00 to 0.07, Ag 0.00 to 0.07 and Hg 0.23 in the atoms' spheres.
The relaxation and the bands in r²SCAN+rVV10 took 12024 s on 60 CPU cores (Intel(R) Xeon(R) Processor), not counting earlier runs of it.
The density of states per eV and atom, smeared by 0.1 eV, against the energy in eV from the valence top. An orbital's share counts only what lies in the atoms' spheres. Energies with no states are left out. Columns: total, Cl p, Ca d, Ag d, Hg d, up, down.
-7.0: 0.02 0.00 0.00 0.00 0.01 0.02 0.00
-6.8: 0.15 0.00 0.00 0.00 0.11 0.14 0.01
-6.6: 0.36 0.01 0.00 0.01 0.28 0.21 0.15
-6.4: 0.39 0.01 0.00 0.01 0.32 0.17 0.23
-6.2: 0.16 0.00 0.00 0.00 0.13 0.01 0.15
-6.0: 0.01 0.00 0.00 0.00 0.01 0.00 0.01
-5.8: 0.04 0.01 0.00 0.00 0.00 0.04 0.00
-5.6: 0.14 0.03 0.00 0.02 0.01 0.09 0.05
-5.4: 0.18 0.04 0.00 0.04 0.00 0.09 0.10
-5.2: 0.14 0.03 0.00 0.03 0.00 0.05 0.09
-5.0: 0.18 0.04 0.00 0.04 0.00 0.09 0.09
-4.8: 0.33 0.08 0.00 0.07 0.01 0.17 0.16
-4.6: 0.56 0.14 0.00 0.10 0.01 0.29 0.27
-4.4: 1.00 0.28 0.01 0.12 0.01 0.50 0.50
-4.2: 1.28 0.37 0.01 0.14 0.01 0.65 0.64
-4.0: 1.28 0.37 0.01 0.14 0.01 0.63 0.65
-3.8: 1.34 0.41 0.02 0.11 0.01 0.68 0.67
-3.6: 1.57 0.49 0.02 0.14 0.01 0.79 0.78
-3.4: 1.73 0.55 0.03 0.17 0.01 0.86 0.87
-3.2: 1.77 0.59 0.03 0.18 0.01 0.89 0.89
-3.0: 1.67 0.57 0.03 0.17 0.01 0.84 0.84
-2.8: 1.73 0.61 0.02 0.16 0.01 0.86 0.87
-2.6: 1.77 0.63 0.01 0.19 0.01 0.88 0.88
-2.4: 1.74 0.61 0.01 0.21 0.00 0.86 0.87
-2.2: 1.32 0.48 0.01 0.16 0.00 0.65 0.67
-2.0: 0.73 0.24 0.00 0.16 0.00 0.36 0.37
-1.8: 0.29 0.07 0.00 0.10 0.00 0.15 0.14
-1.6: 0.30 0.07 0.00 0.13 0.00 0.14 0.16
-1.4: 0.20 0.05 0.00 0.08 0.00 0.10 0.10
-1.2: 0.20 0.04 0.00 0.09 0.00 0.09 0.11
-1.0: 0.03 0.01 0.00 0.02 0.00 0.01 0.02
-0.2: 0.05 0.01 0.00 0.01 0.00 0.05 0.00
0.0: 0.05 0.01 0.00 0.01 0.00 0.05 0.00
0.2: 0.04 0.01 0.00 0.01 0.00 0.00 0.04
0.4: 0.06 0.01 0.00 0.01 0.00 0.00 0.06
0.6: 0.01 0.00 0.00 0.00 0.00 0.00 0.01
3.0: 0.06 0.01 0.00 0.00 0.00 0.05 0.01
3.2: 0.14 0.01 0.00 0.00 0.00 0.06 0.07
3.4: 0.11 0.01 0.00 0.00 0.00 0.06 0.05
3.6: 0.11 0.01 0.00 0.00 0.00 0.04 0.06
3.8: 0.10 0.01 0.00 0.00 0.00 0.05 0.05
4.0: 0.07 0.01 0.01 0.00 0.00 0.03 0.04
4.2: 0.21 0.01 0.07 0.00 0.00 0.10 0.10
4.4: 0.63 0.01 0.29 0.00 0.00 0.32 0.32
4.6: 0.97 0.02 0.47 0.00 0.00 0.49 0.48
4.8: 1.30 0.03 0.65 0.00 0.00 0.65 0.65
5.0: 1.16 0.03 0.60 0.00 0.00 0.58 0.58
5.2: 1.11 0.03 0.58 0.00 0.00 0.56 0.56
5.4: 1.19 0.03 0.64 0.00 0.00 0.60 0.59
5.6: 0.89 0.03 0.45 0.00 0.00 0.45 0.44
5.8: 0.71 0.02 0.32 0.00 0.00 0.35 0.36
6.0: 0.91 0.02 0.45 0.00 0.00 0.46 0.45

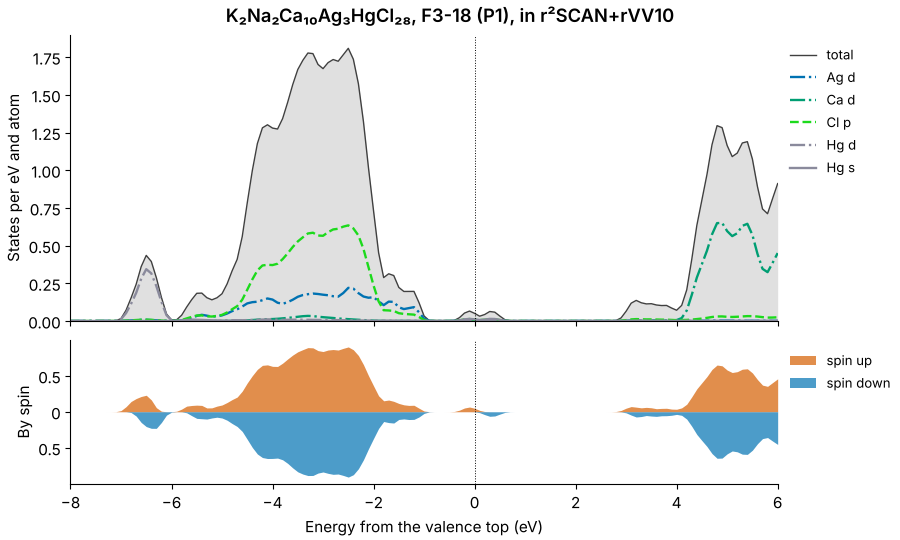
Density of states of F3-18, smeared by 0.1 eV. The gap on the k-mesh is 0.22 eV. The valence top has most weight on Hg s, and the conduction bottom on Hg s. No bands along a path were calculated for this cell of 46 atoms.

F3-282, an ordering of polymorph F3, has 46 atoms in the cell that was calculated.
Relaxed:
P1; a 6.593, b 7.470, c 24.567, α 94.6, β 90.7, γ 90.7
K 0.537 0.984 0.452
K 0.916 0.371 0.743
Na 0.007 0.058 0.363
Na 0.948 0.726 0.647
Ca 0.427 0.610 0.575
Ca 0.961 0.817 0.861
Ca 0.455 0.321 0.859
Ca 0.463 0.409 0.134
Ca 0.977 0.905 0.135
Ca 0.477 0.124 0.272
Ca 0.985 0.622 0.277
Ca 0.493 0.875 0.744
Ca 0.472 0.042 0.001
Ca 0.963 0.541 0.000
Ag 0.470 0.531 0.390
Ag 0.587 0.150 0.611
Ag 0.996 0.104 0.566
Hg 0.901 0.484 0.462
Cl 0.769 0.800 0.547
Cl 0.598 0.311 0.530
Cl 0.096 0.148 0.467
Cl 0.283 0.661 0.473
Cl 0.732 0.634 0.090
Cl 0.706 0.134 0.092
Cl 0.277 0.024 0.902
Cl 0.130 0.515 0.898
Cl 0.662 0.231 0.367
Cl 0.798 0.732 0.371
Cl 0.115 0.414 0.613
Cl 0.280 0.920 0.625
Cl 0.254 0.142 0.180
Cl 0.191 0.640 0.181
Cl 0.627 0.623 0.820
Cl 0.756 0.091 0.825
Cl 0.771 0.827 0.959
Cl 0.654 0.332 0.958
Cl 0.216 0.304 0.045
Cl 0.221 0.804 0.047
Cl 0.799 0.919 0.236
Cl 0.675 0.412 0.230
Cl 0.321 0.205 0.760
Cl 0.117 0.738 0.760
Cl 0.784 0.030 0.685
Cl 0.598 0.572 0.676
Cl 0.186 0.352 0.320
Cl 0.297 0.847 0.320
K has 6 or 7 Cl at 2.92–3.49 Å; Na has 5 or 6 Cl at 2.63–2.96 Å; Ca has 6 Cl at 2.66–2.98 Å; Ag has 3 or 4 Cl at 2.42–2.79 Å; Hg has 6 Cl at 2.83–3.27 Å.
By those neighbours, no two K share an anion; no two Na share an anion; the Ca polyhedra share corners and edges with one another and form sheets; the Ag polyhedra share corners with one another and form isolated groups; no two Hg share an anion. All the bonds between cations and anions together form a three-dimensional network.
Volume 26.21 Å³/atom. Energy +10.1 meV/atom above DFT's lowest, where the learned potential had +8.5 above its own lowest of these.
On the final k-mesh, 4×3×1, the largest force is 0.033 eV/Å.
The gap is 0.34 eV, and the smallest direct one 1.48 eV.
The valence top lies at k = (0.500, 0.333, 0.000) in the calculated cell's axes in the up spin, and is 53% Hg s, 34% Cl p and 8% Ag d. Its inverse masses along x, y and z are 0.28, 0.18 and 0.00 per electron mass.
The conduction bottom lies at k = (0.000, 0.000, 0.000) in the calculated cell's axes in the down spin, and is 55% Hg s, 28% Cl p, 6% Cl s and 5% Ag d. Its inverse masses along x, y and z are 0.79, 0.97 and 0.01 per electron mass.
The net moment's size is 1.00 μB for the 46 atoms, with Hg 0.30 and Cl 0.00 to 0.06 in the atoms' spheres.
The relaxation and the bands in r²SCAN+rVV10 took 21337 s on 16 CPU cores (AMD EPYC), not counting earlier runs of it.

F3-646, an ordering of polymorph F3, has 46 atoms in the cell that was calculated.
Relaxed:
P1; a 6.582, b 7.336, c 25.134, α 93.7, β 90.7, γ 91.0
K 0.644 0.999 0.457
K 0.390 0.517 0.395
Na 0.008 0.035 0.357
Na 0.957 0.761 0.661
Ca 0.439 0.650 0.583
Ca 0.953 0.797 0.860
Ca 0.441 0.305 0.863
Ca 0.450 0.390 0.131
Ca 0.962 0.886 0.132
Ca 0.474 0.103 0.267
Ca 0.965 0.602 0.273
Ca 0.471 0.905 0.738
Ca 0.467 0.018 0.000
Ca 0.946 0.521 0.000
Ag 0.729 0.219 0.606
Ag 0.131 0.111 0.555
Ag 0.906 0.368 0.760
Hg 0.924 0.538 0.484
Cl 0.790 0.850 0.561
Cl 0.559 0.340 0.528
Cl 0.092 0.196 0.457
Cl 0.288 0.770 0.492
Cl 0.699 0.631 0.084
Cl 0.716 0.131 0.086
Cl 0.240 0.024 0.908
Cl 0.151 0.524 0.906
Cl 0.654 0.206 0.360
Cl 0.828 0.702 0.374
Cl 0.092 0.452 0.602
Cl 0.294 0.957 0.636
Cl 0.280 0.088 0.171
Cl 0.148 0.593 0.175
Cl 0.654 0.569 0.815
Cl 0.711 0.053 0.822
Cl 0.733 0.786 0.952
Cl 0.674 0.287 0.952
Cl 0.224 0.295 0.041
Cl 0.192 0.795 0.045
Cl 0.803 0.910 0.234
Cl 0.647 0.409 0.227
Cl 0.258 0.212 0.769
Cl 0.125 0.716 0.762
Cl 0.787 0.095 0.693
Cl 0.604 0.594 0.679
Cl 0.159 0.309 0.304
Cl 0.294 0.813 0.311
K has 6 Cl at 2.96–3.49 Å; Na has 5 or 6 Cl at 2.67–2.84 Å; Ca has 6 Cl at 2.65–2.85 Å; Ag has 4 or 5 Cl at 2.44–3.07 Å (uncounted ones from 3.13); Hg has 6 Cl at 2.81–3.26 Å.
By those neighbours, the K polyhedra share corners and edges with one another and form sheets; no two Na share an anion; the Ca polyhedra share corners and edges with one another and form sheets; the Ag polyhedra share corners and edges with one another and form isolated groups; no two Hg share an anion. All the bonds between cations and anions together form a three-dimensional network.
Volume 26.32 Å³/atom. Energy +15.3 meV/atom above DFT's lowest, where the learned potential had +12.4 above its own lowest of these.
On the final k-mesh, 4×3×1, the largest force is 0.032 eV/Å.
The gap is 0.47 eV, and the smallest direct one 1.52 eV.
The valence top lies at k = (0.500, 0.333, 0.000) in the calculated cell's axes in the up spin, and is 52% Hg s, 39% Cl p and 5% Ag d. Its inverse masses along x, y and z are 0.13, 0.05 and 0.00 per electron mass.
The conduction bottom lies at k = (0.000, 0.000, 0.000) in the calculated cell's axes in the down spin, and is 54% Hg s, 32% Cl p, 5% Cl s and 4% Ag d. Its inverse masses along x, y and z are 0.49, 0.62 and 0.01 per electron mass.
The net moment's size is 1.00 μB for the 46 atoms, with Hg 0.30 and Cl 0.00 to 0.07 in the atoms' spheres.
The relaxation and the bands in r²SCAN+rVV10 took 19824 s on 16 CPU cores (AMD EPYC), not counting earlier runs of it.

S1410, an ordered state, has 46 atoms in the cell that was calculated.
Relaxed:
P1; a 10.256, b 10.385, c 10.545, α 92.6, β 91.0, γ 91.1
K 0.269 0.514 0.218
K 0.765 0.469 0.745
Na 0.241 0.990 0.708
Na 0.083 0.747 0.962
Ca 0.544 0.740 0.487
Ca 0.491 0.247 0.477
Ca 0.546 0.235 0.021
Ca 0.528 0.758 0.967
Ca 0.049 0.269 0.508
Ca 0.994 0.749 0.505
Ca 0.780 0.538 0.211
Ca 0.764 0.013 0.726
Ca 0.276 0.966 0.296
Ca 0.288 0.500 0.755
Ag 0.137 0.234 0.920
Ag 0.955 0.201 0.123
Ag 0.832 0.879 0.130
Hg 0.791 0.082 0.294
Cl 0.439 0.990 0.525
Cl 0.473 0.498 0.571
Cl 0.270 0.253 0.658
Cl 0.269 0.730 0.433
Cl 0.260 0.237 0.336
Cl 0.308 0.783 0.108
Cl 0.593 0.212 0.750
Cl 0.633 0.774 0.730
Cl 0.767 0.249 0.487
Cl 0.606 0.742 0.229
Cl 0.123 0.478 0.956
Cl 0.070 0.001 0.099
Cl 0.062 0.518 0.615
Cl 0.080 0.005 0.469
Cl 0.773 0.590 0.472
Cl 0.767 0.909 0.483
Cl 0.481 0.489 0.939
Cl 0.679 0.996 0.973
Cl 0.553 0.397 0.251
Cl 0.520 0.079 0.238
Cl 0.990 0.393 0.288
Cl 0.987 0.721 0.247
Cl 0.954 0.203 0.748
Cl 0.984 0.859 0.749
Cl 0.790 0.340 0.019
Cl 0.798 0.667 0.981
Cl 0.332 0.099 0.947
Cl 0.310 0.755 0.792
K has 8 or 10 Cl at 3.10–3.69 Å; Na has 6 or 7 Cl at 2.74–3.20 Å; Ca has 6 to 8 Cl at 2.66–3.08 Å; Ag has 3 or 5 Cl at 2.42–2.93 Å; Hg has 3 Cl at 2.63–2.83 Å.
By those neighbours, the K polyhedra share corners with one another and form isolated groups; the Na polyhedra share edges with one another and form isolated groups; the Ca polyhedra share corners, edges and faces with one another and form a three-dimensional network; the Ag polyhedra share corners with one another and form isolated groups; no two Hg share an anion. All the bonds between cations and anions together form a three-dimensional network.
Volume 24.38 Å³/atom. Energy +9.6 meV/atom above DFT's lowest, where the learned potential had +14.0 above its own lowest of these.
On the final k-mesh, 3×3×2, the largest force is 0.018 eV/Å.
The gap is 0.36 eV, and the smallest direct one 1.28 eV.
The valence top lies at k = (-0.333, 0.333, 0.500) in the calculated cell's axes in the up spin, and is 32% Cl p, 32% Ag d and 29% Hg s. Its inverse masses along x, y and z are 0.02, 0.08 and 0.07 per electron mass.
The conduction bottom lies at k = (0.000, 0.000, 0.000) in the calculated cell's axes in the down spin, and is 32% Hg s, 30% Ag d and 29% Cl p. Its inverse masses along x, y and z are 0.24, 0.21 and 0.18 per electron mass.
The net moment's size is 1.00 μB for the 46 atoms, with Ag 0.01 to 0.11 and Hg 0.20 in the atoms' spheres.
The relaxation and the bands in r²SCAN+rVV10 took 26463 s on 16 CPU cores (Intel(R) Xeon(R) Processor).

S15, an ordered state, has 46 atoms in the cell that was calculated.
Its relaxation, from the learned potential's structure, with the volume in Å³/atom, the pressure in GPa, the largest force in eV/Å and the energy in meV/atom above the last step's:
26.461 +0.02 0.141 +0.52
25.935 +0.60 0.146 +0.88
26.306 +0.05 0.044 +0.05
26.278 +0.02 0.039 0.00
Relaxed:
P1; a 6.595, b 7.454, c 24.598, α 88.5, β 89.9, γ 89.6
K 0.577 0.523 0.391
K 0.094 0.606 0.738
Na 0.070 0.439 0.475
Na 0.972 0.025 0.380
Ca 0.043 0.841 0.558
Ca 0.561 0.322 0.567
Ca 0.021 0.182 0.862
Ca 0.523 0.684 0.861
Ca 0.525 0.640 0.135
Ca 0.014 0.141 0.135
Ca 0.520 0.944 0.274
Ca 0.022 0.444 0.275
Ca 0.516 0.983 0.002
Ca 0.029 0.484 0.002
Ag 0.511 0.945 0.463
Ag 0.611 0.705 0.657
Ag 0.085 0.137 0.688
Hg 0.467 0.106 0.748
Cl 0.246 0.137 0.523
Cl 0.371 0.629 0.521
Cl 0.870 0.767 0.463
Cl 0.738 0.239 0.472
Cl 0.270 0.397 0.090
Cl 0.270 0.897 0.089
Cl 0.705 0.983 0.902
Cl 0.837 0.482 0.902
Cl 0.346 0.875 0.373
Cl 0.168 0.355 0.375
Cl 0.876 0.531 0.601
Cl 0.768 0.038 0.616
Cl 0.715 0.934 0.176
Cl 0.824 0.433 0.178
Cl 0.337 0.388 0.824
Cl 0.201 0.886 0.823
Cl 0.223 0.194 0.958
Cl 0.321 0.695 0.957
Cl 0.765 0.721 0.046
Cl 0.777 0.223 0.045
Cl 0.205 0.143 0.233
Cl 0.341 0.639 0.235
Cl 0.675 0.758 0.759
Cl 0.857 0.256 0.761
Cl 0.257 0.862 0.650
Cl 0.367 0.388 0.660
Cl 0.842 0.746 0.312
Cl 0.711 0.230 0.314
K has 6 or 7 Cl at 3.01–3.58 Å; Na has 5 or 6 Cl at 2.63–3.20 Å; Ca has 6 Cl at 2.67–2.83 Å; Ag has 4 or 5 Cl at 2.50–2.88 Å; Hg has 6 Cl at 2.83–3.36 Å.
By those neighbours, no two K share an anion; the Na polyhedra share corners and edges with one another and form chains; the Ca polyhedra share corners and edges with one another and form sheets; the Ag polyhedra share corners with one another and form isolated groups and sheets; no two Hg share an anion. All the bonds between cations and anions together form a three-dimensional network.

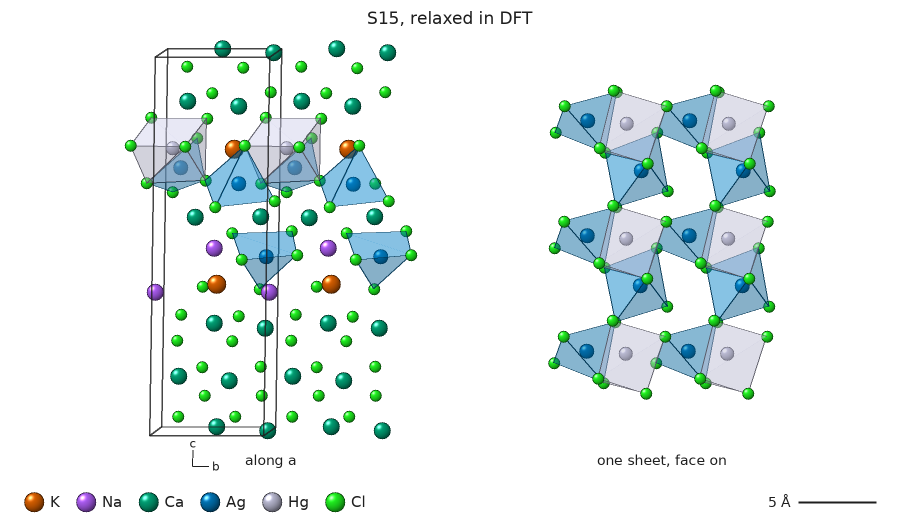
S15, relaxed in DFT, seen along a (left) and as one sheet, face on (right), with its conventional cell outlined. Polyhedra are drawn round Ag and Hg, and the bonds of K, Na and Ca are left out.

Volume 26.28 Å³/atom. Energy +4.8 meV/atom above DFT's lowest, where the learned potential had +1.7 above its own lowest of these.
On the final k-mesh, 5×5×2, the largest force is 0.035 eV/Å.
The gap is 0.23 eV, and the smallest direct one 1.45 eV.
The valence top lies at k = (-0.400, 0.400, 0.000) in the calculated cell's axes in the up spin, and is 49% Hg s, 34% Cl p and 12% Ag d. Its inverse masses along x, y and z are 0.44, 0.32 and 0.00 per electron mass.
The conduction bottom lies at k = (0.000, 0.000, 0.000) in the calculated cell's axes in the down spin, and is 52% Hg s, 29% Cl p, 9% Ag d and 5% Cl s. Its inverse masses along x, y and z are 0.83, 0.84 and 0.01 per electron mass.
The net moment's size is 0.99 μB for the 46 atoms, with Ag 0.00 to 0.05 and Hg 0.29 in the atoms' spheres.
The relaxation and the bands in r²SCAN+rVV10 took 6556 s on 60 CPU cores (AMD EPYC), not counting earlier runs of it.
The density of states per eV and atom, smeared by 0.1 eV, against the energy in eV from the valence top. An orbital's share counts only what lies in the atoms' spheres. Energies with no states are left out. Columns: total, Cl p, Ca d, Ag d, Hg d, up, down.
-6.6: 0.03 0.00 0.00 0.00 0.02 0.03 0.00
-6.4: 0.22 0.01 0.00 0.00 0.17 0.21 0.01
-6.2: 0.44 0.01 0.00 0.00 0.35 0.28 0.16
-6.0: 0.32 0.01 0.00 0.00 0.25 0.03 0.28
-5.8: 0.08 0.00 0.00 0.00 0.07 0.00 0.08
-5.6: 0.07 0.01 0.00 0.01 0.00 0.05 0.02
-5.4: 0.21 0.05 0.00 0.03 0.01 0.12 0.09
-5.2: 0.14 0.03 0.00 0.01 0.00 0.06 0.09
-5.0: 0.25 0.07 0.00 0.03 0.00 0.12 0.13
-4.8: 0.58 0.16 0.00 0.07 0.01 0.30 0.28
-4.6: 1.05 0.29 0.01 0.13 0.01 0.52 0.52
-4.4: 1.34 0.38 0.01 0.15 0.01 0.67 0.67
-4.2: 1.31 0.39 0.01 0.13 0.01 0.65 0.65
-4.0: 1.40 0.43 0.02 0.11 0.01 0.70 0.70
-3.8: 1.52 0.49 0.02 0.10 0.01 0.76 0.76
-3.6: 1.68 0.57 0.03 0.10 0.01 0.84 0.84
-3.4: 1.85 0.65 0.04 0.11 0.01 0.93 0.92
-3.2: 1.78 0.62 0.03 0.15 0.01 0.89 0.89
-3.0: 1.65 0.57 0.02 0.17 0.01 0.83 0.82
-2.8: 1.58 0.54 0.01 0.20 0.01 0.79 0.79
-2.6: 1.65 0.54 0.01 0.29 0.01 0.83 0.82
-2.4: 1.28 0.44 0.01 0.20 0.01 0.63 0.65
-2.2: 0.78 0.24 0.00 0.19 0.00 0.38 0.40
-2.0: 0.44 0.10 0.00 0.18 0.00 0.22 0.22
-1.8: 0.36 0.07 0.00 0.17 0.00 0.17 0.19
-1.6: 0.30 0.06 0.00 0.14 0.00 0.15 0.15
-1.4: 0.24 0.05 0.00 0.12 0.00 0.12 0.12
-1.2: 0.06 0.01 0.00 0.03 0.00 0.02 0.04
-0.4: 0.01 0.00 0.00 0.00 0.00 0.01 0.00
-0.2: 0.05 0.01 0.00 0.00 0.00 0.05 0.00
0.0: 0.04 0.01 0.00 0.00 0.00 0.04 0.00
0.2: 0.02 0.00 0.00 0.00 0.00 0.00 0.01
0.4: 0.06 0.01 0.00 0.00 0.00 0.00 0.06
0.6: 0.04 0.01 0.00 0.00 0.00 0.00 0.04
2.6: 0.01 0.00 0.00 0.00 0.00 0.01 0.00
2.8: 0.04 0.00 0.00 0.00 0.00 0.02 0.02
3.0: 0.06 0.00 0.00 0.00 0.00 0.03 0.03
3.2: 0.08 0.01 0.00 0.00 0.00 0.04 0.04
3.4: 0.09 0.01 0.00 0.00 0.00 0.04 0.05
3.6: 0.16 0.01 0.01 0.00 0.00 0.08 0.08
3.8: 0.18 0.01 0.02 0.00 0.00 0.09 0.09
4.0: 0.09 0.00 0.03 0.00 0.00 0.04 0.05
4.2: 0.53 0.01 0.25 0.00 0.00 0.27 0.26
4.4: 1.05 0.02 0.52 0.00 0.00 0.53 0.52
4.6: 1.33 0.03 0.68 0.00 0.00 0.67 0.66
4.8: 1.24 0.03 0.64 0.00 0.00 0.62 0.62
5.0: 1.07 0.03 0.54 0.00 0.00 0.53 0.53
5.2: 1.09 0.03 0.55 0.00 0.00 0.55 0.54
5.4: 0.92 0.03 0.44 0.00 0.00 0.46 0.46
5.6: 0.70 0.02 0.28 0.00 0.00 0.34 0.35
5.8: 0.79 0.02 0.34 0.00 0.00 0.39 0.39

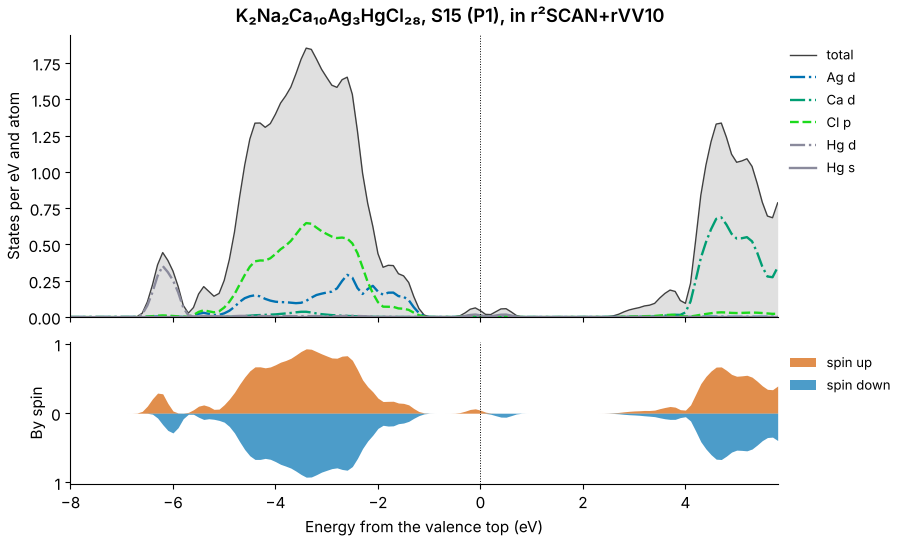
Density of states of S15, smeared by 0.1 eV. The gap on the k-mesh is 0.23 eV. The valence top has most weight on Hg s, and the conduction bottom on Hg s. No bands along a path were calculated for this cell of 46 atoms.

S163, an ordered state, has 46 atoms in the cell that was calculated.
Relaxed:
P1; a 11.395, b 11.495, c 11.584, α 108.0, β 109.6, γ 109.5
K 0.494 0.166 0.736
K 0.615 0.524 0.512
Na 0.026 0.778 0.770
Na 0.494 0.739 0.160
Ca 0.759 0.562 0.236
Ca 0.015 0.534 0.001
Ca 0.300 0.995 0.297
Ca 0.299 0.312 0.994
Ca 0.760 0.240 0.546
Ca 0.845 0.050 0.818
Ca 0.012 0.008 0.523
Ca 0.258 0.490 0.704
Ca 0.261 0.706 0.474
Ca 0.842 0.827 0.045
Ag 0.902 0.282 0.272
Ag 0.533 0.139 0.134
Ag 0.156 0.269 0.261
Hg 0.482 0.921 0.910
Cl 0.511 0.544 0.237
Cl 0.544 0.007 0.267
Cl 0.744 0.372 0.365
Cl 0.324 0.181 0.173
Cl 0.284 0.271 0.727
Cl 0.778 0.560 0.999
Cl 0.544 0.290 0.019
Cl 0.322 0.498 0.496
Cl 0.989 0.515 0.254
Cl 0.990 0.261 0.502
Cl 0.226 0.515 0.931
Cl 0.783 0.823 0.253
Cl 0.905 0.513 0.730
Cl 0.899 0.740 0.507
Cl 0.200 0.696 0.682
Cl 0.529 0.699 0.911
Cl 0.808 0.062 0.051
Cl 0.533 0.904 0.685
Cl 0.295 0.733 0.261
Cl 0.778 0.005 0.553
Cl 0.513 0.241 0.520
Cl 0.792 0.791 0.788
Cl 0.089 0.047 0.803
Cl 0.086 0.809 0.037
Cl 0.211 0.923 0.488
Cl 0.797 0.262 0.811
Cl 0.087 0.059 0.303
Cl 0.088 0.315 0.056
K has 6 or 7 Cl at 2.90–3.49 Å; Na has 6 Cl at 2.69–2.96 Å; Ca has 6 to 8 Cl at 2.67–3.10 Å; Ag has 4 Cl at 2.47–2.78 Å; Hg has 4 Cl at 2.79–3.06 Å.
By those neighbours, the K polyhedra share corners with one another and form isolated groups; no two Na share an anion; the Ca polyhedra share corners and edges with one another and form a three-dimensional network; the Ag polyhedra share corners with one another and form isolated groups; no two Hg share an anion. All the bonds between cations and anions together form a three-dimensional network.
Volume 25.80 Å³/atom. Energy +5.7 meV/atom above DFT's lowest, where the learned potential had +5.3 above its own lowest of these.
On the final k-mesh, 3×3×3, the largest force is 0.010 eV/Å.
The gap is 0.47 eV, and the smallest direct one 1.14 eV.
The valence top lies at k = (0.333, 0.333, 0.333) in the calculated cell's axes in the up spin, and is 34% Cl p, 31% Hg s and 30% Ag d. Its inverse masses along x, y and z are 0.05, 0.08 and 0.10 per electron mass.
The conduction bottom lies at k = (0.000, 0.000, 0.000) in the calculated cell's axes in the down spin, and is 34% Hg s, 30% Cl p and 29% Ag d. Its inverse masses along x, y and z are 0.10, 0.17 and 0.05 per electron mass.
The net moment's size is 1.00 μB for the 46 atoms, with Cl 0.00 to 0.05, Ag 0.00 to 0.18 and Hg 0.20 in the atoms' spheres.
The relaxation and the bands in r²SCAN+rVV10 took 31187 s on 16 CPU cores (Intel(R) Xeon(R) Processor).

S56, an ordered state, has 46 atoms in the cell that was calculated.
Its relaxation, from the learned potential's structure, with the volume in Å³/atom, the pressure in GPa, the largest force in eV/Å and the energy in meV/atom above the last step's:
26.034 +0.05 0.116 +0.36
25.517 +0.76 0.146 +1.13
25.937 +0.08 0.034 0.00
Relaxed:
P1; a 6.694, b 7.398, c 24.091, α 89.7, β 89.5, γ 89.9
K 0.426 0.446 0.401
K 0.947 0.410 0.736
Na 0.466 0.315 0.640
Na 0.932 0.534 0.500
Ca 0.995 0.937 0.392
Ca 0.982 0.826 0.857
Ca 0.477 0.329 0.854
Ca 0.464 0.341 0.133
Ca 0.978 0.839 0.133
Ca 0.471 0.022 0.274
Ca 0.965 0.516 0.277
Ca 0.527 0.906 0.735
Ca 0.481 0.006 0.998
Ca 0.966 0.504 0.998
Ag 0.383 0.052 0.515
Ag 0.453 0.677 0.563
Ag 0.992 0.800 0.643
Hg 0.968 0.094 0.561
Cl 0.733 0.855 0.503
Cl 0.595 0.347 0.529
Cl 0.097 0.231 0.456
Cl 0.233 0.756 0.467
Cl 0.727 0.585 0.088
Cl 0.719 0.086 0.087
Cl 0.293 0.021 0.897
Cl 0.150 0.510 0.895
Cl 0.636 0.086 0.372
Cl 0.828 0.601 0.379
Cl 0.126 0.492 0.603
Cl 0.338 0.969 0.629
Cl 0.274 0.042 0.176
Cl 0.169 0.543 0.178
Cl 0.657 0.638 0.815
Cl 0.775 0.106 0.816
Cl 0.777 0.802 0.954
Cl 0.671 0.305 0.953
Cl 0.229 0.263 0.042
Cl 0.218 0.760 0.042
Cl 0.782 0.822 0.233
Cl 0.649 0.331 0.233
Cl 0.350 0.244 0.752
Cl 0.155 0.770 0.757
Cl 0.792 0.103 0.672
Cl 0.649 0.628 0.667
Cl 0.147 0.211 0.314
Cl 0.260 0.741 0.317
K has 7 Cl at 2.95–3.47 Å; Na has 6 Cl at 2.71–3.06 Å; Ca has 6 or 7 Cl at 2.66–2.98 Å; Ag has 5 or 6 Cl at 2.63–2.96 Å; Hg has 6 Cl at 2.76–3.29 Å.
By those neighbours, no two K share an anion; the Na polyhedra share corners with one another and form chains; the Ca polyhedra share corners and edges with one another and form sheets; the Ag polyhedra share corners, edges and faces with one another and form sheets; no two Hg share an anion. All the bonds between cations and anions together form a three-dimensional network.

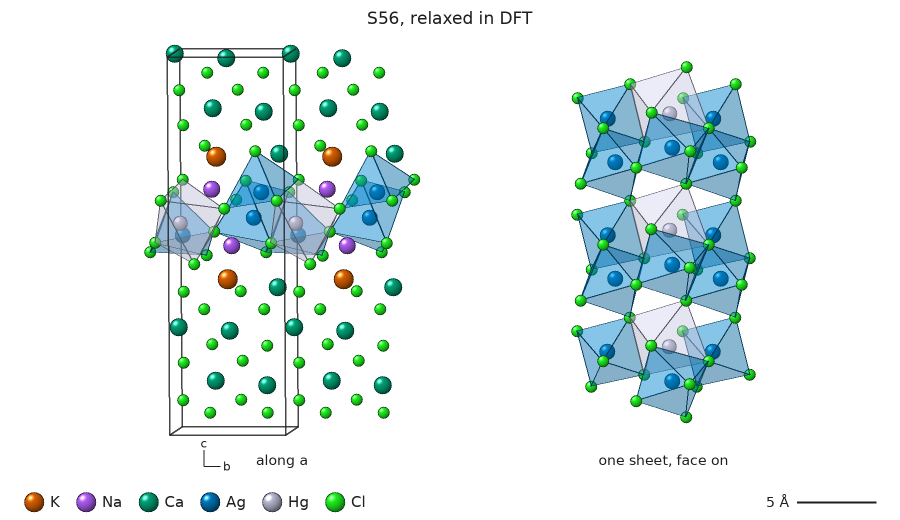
S56, relaxed in DFT, seen along a (left) and as one sheet, face on (right), with its conventional cell outlined. Polyhedra are drawn round Ag and Hg, and the bonds of K, Na and Ca are left out.

Volume 25.94 Å³/atom. Energy +3.6 meV/atom above DFT's lowest, where the learned potential had +3.7 above its own lowest of these.
On the final k-mesh, 5×5×2, the largest force is 0.035 eV/Å.
The gap is 0.28 eV, and the smallest direct one 1.34 eV.
The valence top lies at k = (-0.400, 0.400, 0.000) in the calculated cell's axes in the up spin, and is 43% Hg s, 34% Cl p and 18% Ag d. Its inverse masses along x, y and z are 0.13, 0.57 and 0.00 per electron mass.
The conduction bottom lies at k = (0.000, 0.000, 0.000) in the calculated cell's axes in the down spin, and is 45% Hg s, 34% Cl p, 10% Ag d and 5% Cl s. Its inverse masses along x, y and z are 0.36, 0.78 and 0.02 per electron mass.
The net moment's size is 0.99 μB for the 46 atoms, with Cl 0.00 to 0.06 and Hg 0.27 in the atoms' spheres.
The relaxation and the bands in r²SCAN+rVV10 took 7507 s on 60 CPU cores (AMD EPYC), not counting earlier runs of it.
The density of states per eV and atom, smeared by 0.1 eV, against the energy in eV from the valence top. An orbital's share counts only what lies in the atoms' spheres. Energies with no states are left out. Columns: total, Cl p, Ca d, Ag d, Hg d, up, down.
-6.8: 0.02 0.00 0.00 0.00 0.02 0.02 0.00
-6.6: 0.23 0.01 0.00 0.00 0.18 0.21 0.01
-6.4: 0.47 0.01 0.00 0.01 0.37 0.27 0.19
-6.2: 0.31 0.01 0.00 0.00 0.25 0.03 0.27
-6.0: 0.06 0.00 0.00 0.00 0.05 0.00 0.06
-5.8: 0.02 0.00 0.00 0.00 0.00 0.02 0.00
-5.6: 0.09 0.02 0.00 0.00 0.00 0.08 0.01
-5.4: 0.09 0.02 0.00 0.01 0.00 0.01 0.08
-5.2: 0.13 0.04 0.00 0.01 0.00 0.07 0.07
-5.0: 0.66 0.19 0.00 0.04 0.01 0.34 0.32
-4.8: 1.08 0.32 0.01 0.08 0.01 0.55 0.54
-4.6: 1.22 0.36 0.01 0.10 0.01 0.62 0.61
-4.4: 1.40 0.43 0.02 0.09 0.01 0.70 0.70
-4.2: 1.52 0.48 0.02 0.10 0.01 0.76 0.76
-4.0: 1.66 0.55 0.03 0.11 0.01 0.83 0.83
-3.8: 1.77 0.60 0.03 0.12 0.01 0.88 0.89
-3.6: 1.67 0.58 0.03 0.12 0.01 0.84 0.83
-3.4: 1.70 0.59 0.02 0.13 0.01 0.85 0.85
-3.2: 1.76 0.63 0.02 0.15 0.01 0.88 0.88
-3.0: 1.70 0.60 0.01 0.19 0.01 0.85 0.85
-2.8: 1.55 0.52 0.01 0.25 0.01 0.78 0.78
-2.6: 1.02 0.31 0.00 0.24 0.01 0.51 0.51
-2.4: 0.73 0.18 0.00 0.27 0.01 0.37 0.36
-2.2: 0.45 0.09 0.00 0.21 0.00 0.22 0.23
-2.0: 0.36 0.07 0.00 0.17 0.00 0.16 0.19
-1.8: 0.06 0.01 0.00 0.03 0.00 0.02 0.04
-1.6: 0.18 0.04 0.00 0.09 0.00 0.10 0.08
-1.4: 0.20 0.04 0.00 0.10 0.00 0.10 0.10
-1.2: 0.34 0.08 0.00 0.16 0.00 0.18 0.16
-1.0: 0.13 0.03 0.00 0.06 0.00 0.04 0.08
-0.2: 0.05 0.01 0.00 0.00 0.00 0.05 0.00
0.0: 0.05 0.01 0.00 0.00 0.00 0.05 0.00
0.2: 0.02 0.00 0.00 0.00 0.00 0.00 0.01
0.4: 0.07 0.01 0.00 0.00 0.00 0.00 0.07
0.6: 0.03 0.00 0.00 0.00 0.00 0.00 0.03
3.0: 0.09 0.01 0.00 0.00 0.00 0.06 0.03
3.2: 0.12 0.01 0.00 0.00 0.00 0.05 0.07
3.4: 0.12 0.01 0.01 0.00 0.00 0.07 0.05
3.6: 0.14 0.01 0.03 0.00 0.00 0.06 0.09
3.8: 0.44 0.01 0.19 0.00 0.00 0.23 0.21
4.0: 0.82 0.02 0.37 0.00 0.00 0.41 0.41
4.2: 1.08 0.02 0.53 0.00 0.00 0.54 0.54
4.4: 1.14 0.03 0.58 0.00 0.00 0.57 0.57
4.6: 1.05 0.03 0.55 0.00 0.00 0.52 0.52
4.8: 1.08 0.03 0.59 0.00 0.00 0.54 0.54
5.0: 1.06 0.03 0.57 0.00 0.00 0.53 0.53
5.2: 0.86 0.03 0.44 0.00 0.00 0.43 0.43
5.4: 0.90 0.03 0.46 0.00 0.00 0.45 0.45

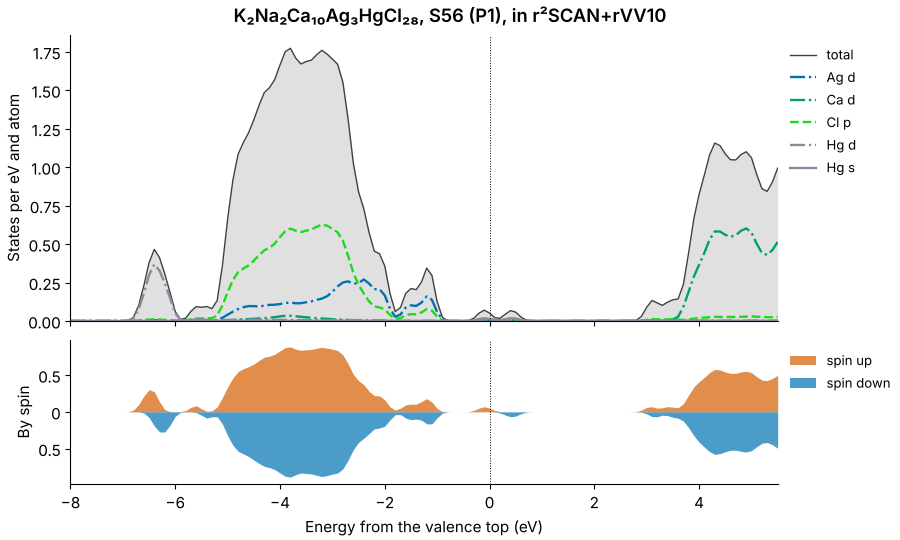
Density of states of S56, smeared by 0.1 eV. The gap on the k-mesh is 0.28 eV. The valence top has most weight on Hg s, and the conduction bottom on Hg s. No bands along a path were calculated for this cell of 46 atoms.

S68, an ordered state, has 46 atoms in the cell that was calculated.
Its relaxation, from the learned potential's structure, with the volume in Å³/atom, the pressure in GPa, the largest force in eV/Å and the energy in meV/atom above the last step's:
26.019 +0.02 0.069 +0.38
25.502 +0.70 0.081 +1.08
25.931 +0.08 0.024 0.00
Relaxed:
P1; a 6.709, b 7.416, c 23.975, α 90.2, β 90.4, γ 90.1
K 0.582 0.549 0.398
K 0.063 0.592 0.737
Na 0.540 0.687 0.638
Na 0.062 0.466 0.500
Ca 0.015 0.063 0.396
Ca 0.031 0.175 0.857
Ca 0.536 0.672 0.854
Ca 0.547 0.656 0.133
Ca 0.034 0.158 0.134
Ca 0.541 0.975 0.275
Ca 0.044 0.482 0.277
Ca 0.486 0.097 0.734
Ca 0.531 0.993 0.998
Ca 0.045 0.495 0.998
Ag 0.571 0.940 0.498
Ag 0.546 0.313 0.563
Ag 0.016 0.198 0.643
Hg 0.021 0.886 0.565
Cl 0.244 0.141 0.504
Cl 0.408 0.638 0.528
Cl 0.898 0.770 0.457
Cl 0.757 0.241 0.466
Cl 0.283 0.415 0.089
Cl 0.294 0.913 0.089
Cl 0.722 0.977 0.898
Cl 0.861 0.489 0.895
Cl 0.378 0.916 0.375
Cl 0.176 0.400 0.380
Cl 0.881 0.506 0.604
Cl 0.667 0.033 0.625
Cl 0.738 0.954 0.176
Cl 0.842 0.453 0.179
Cl 0.354 0.365 0.815
Cl 0.240 0.897 0.817
Cl 0.235 0.198 0.955
Cl 0.341 0.694 0.953
Cl 0.782 0.736 0.043
Cl 0.794 0.238 0.043
Cl 0.228 0.174 0.235
Cl 0.366 0.664 0.235
Cl 0.661 0.759 0.751
Cl 0.857 0.232 0.757
Cl 0.218 0.901 0.673
Cl 0.358 0.374 0.667
Cl 0.868 0.789 0.315
Cl 0.753 0.254 0.317
K has 7 Cl at 2.95–3.45 Å; Na has 6 Cl at 2.70–3.02 Å; Ca has 6 or 7 Cl at 2.68–3.06 Å; Ag has 4 to 6 Cl at 2.60–2.95 Å; Hg has 6 Cl at 2.83–3.30 Å.
By those neighbours, no two K share an anion; the Na polyhedra share corners with one another and form chains; the Ca polyhedra share corners and edges with one another and form sheets; the Ag polyhedra share corners and edges with one another and form sheets; no two Hg share an anion. All the bonds between cations and anions together form a three-dimensional network.

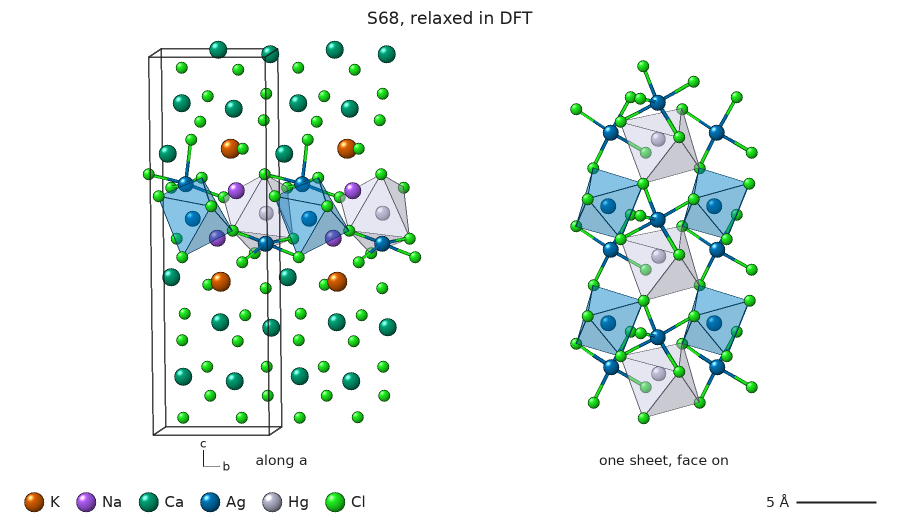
S68, relaxed in DFT, seen along a (left) and as one sheet, face on (right), with its conventional cell outlined. Polyhedra are drawn round Ag and Hg where four to nine neighbours enclose it, and the bonds of K, Na and Ca are left out.

Volume 25.93 Å³/atom. Energy +3.9 meV/atom above DFT's lowest, where the learned potential had +3.9 above its own lowest of these.
On the final k-mesh, 5×5×2, the largest force is 0.032 eV/Å.
The gap is 0.32 eV, and the smallest direct one 1.33 eV.
The valence top lies at k = (0.400, 0.400, 0.000) in the calculated cell's axes in the up spin, and is 47% Hg s, 36% Cl p and 13% Ag d. Its inverse masses along x, y and z are 0.14, 0.52 and 0.00 per electron mass.
The conduction bottom lies at k = (0.000, 0.000, 0.000) in the calculated cell's axes in the down spin, and is 48% Hg s, 34% Cl p, 7% Ag d and 6% Cl s. Its inverse masses along x, y and z are 0.38, 0.76 and 0.01 per electron mass.
The net moment's size is 1.00 μB for the 46 atoms, with Cl 0.00 to 0.05 and Hg 0.29 in the atoms' spheres.
The relaxation and the bands in r²SCAN+rVV10 took 11515 s on 60 CPU cores (Intel(R) Xeon(R) Processor), not counting earlier runs of it.
The density of states per eV and atom, smeared by 0.1 eV, against the energy in eV from the valence top. An orbital's share counts only what lies in the atoms' spheres. Energies with no states are left out. Columns: total, Cl p, Ca d, Ag d, Hg d, up, down.
-6.8: 0.02 0.00 0.00 0.00 0.01 0.02 0.00
-6.6: 0.17 0.01 0.00 0.00 0.13 0.16 0.01
-6.4: 0.42 0.01 0.00 0.00 0.33 0.29 0.13
-6.2: 0.34 0.01 0.00 0.00 0.27 0.07 0.27
-6.0: 0.13 0.00 0.00 0.00 0.11 0.00 0.13
-5.8: 0.02 0.00 0.00 0.00 0.00 0.02 0.00
-5.6: 0.09 0.02 0.00 0.00 0.00 0.08 0.01
-5.4: 0.12 0.03 0.00 0.01 0.00 0.02 0.09
-5.2: 0.36 0.10 0.00 0.02 0.00 0.18 0.18
-5.0: 0.92 0.27 0.01 0.04 0.01 0.47 0.45
-4.8: 1.16 0.35 0.01 0.08 0.01 0.59 0.57
-4.6: 1.33 0.40 0.01 0.10 0.01 0.67 0.67
-4.4: 1.50 0.47 0.02 0.09 0.01 0.75 0.75
-4.2: 1.59 0.52 0.03 0.08 0.01 0.79 0.80
-4.0: 1.76 0.60 0.03 0.10 0.01 0.88 0.88
-3.8: 1.72 0.59 0.03 0.11 0.01 0.86 0.86
-3.6: 1.70 0.60 0.02 0.11 0.01 0.85 0.85
-3.4: 1.71 0.61 0.02 0.12 0.01 0.85 0.85
-3.2: 1.70 0.62 0.01 0.14 0.01 0.85 0.85
-3.0: 1.62 0.57 0.01 0.19 0.01 0.81 0.81
-2.8: 1.23 0.40 0.00 0.24 0.01 0.61 0.61
-2.6: 0.76 0.18 0.00 0.29 0.01 0.38 0.38
-2.4: 0.65 0.13 0.00 0.31 0.01 0.32 0.33
-2.2: 0.46 0.09 0.00 0.24 0.00 0.23 0.24
-2.0: 0.24 0.05 0.00 0.12 0.00 0.11 0.14
-1.8: 0.03 0.01 0.00 0.01 0.00 0.01 0.01
-1.6: 0.20 0.04 0.00 0.10 0.00 0.11 0.09
-1.4: 0.24 0.05 0.00 0.12 0.00 0.12 0.12
-1.2: 0.24 0.05 0.00 0.11 0.00 0.11 0.12
-1.0: 0.17 0.04 0.00 0.08 0.00 0.07 0.09
-0.8: 0.01 0.00 0.00 0.00 0.00 0.00 0.01
-0.2: 0.05 0.01 0.00 0.00 0.00 0.05 0.00
0.0: 0.05 0.01 0.00 0.00 0.00 0.05 0.00
0.2: 0.01 0.00 0.00 0.00 0.00 0.00 0.01
0.4: 0.06 0.01 0.00 0.00 0.00 0.00 0.06
0.6: 0.04 0.01 0.00 0.00 0.00 0.00 0.04
2.8: 0.01 0.00 0.00 0.00 0.00 0.01 0.00
3.0: 0.10 0.01 0.00 0.00 0.00 0.06 0.04
3.2: 0.10 0.01 0.00 0.00 0.00 0.04 0.06
3.4: 0.14 0.01 0.01 0.00 0.00 0.08 0.06
3.6: 0.33 0.01 0.12 0.00 0.00 0.15 0.18
3.8: 0.68 0.01 0.31 0.00 0.00 0.35 0.34
4.0: 1.01 0.02 0.47 0.00 0.00 0.51 0.50
4.2: 1.17 0.03 0.58 0.00 0.00 0.58 0.59
4.4: 1.09 0.03 0.56 0.00 0.00 0.55 0.54
4.6: 1.07 0.03 0.57 0.00 0.00 0.54 0.53
4.8: 1.11 0.03 0.61 0.00 0.00 0.56 0.55
5.0: 0.91 0.03 0.47 0.00 0.00 0.45 0.45
5.2: 0.81 0.02 0.41 0.00 0.00 0.41 0.40
5.4: 1.00 0.03 0.52 0.00 0.00 0.50 0.50

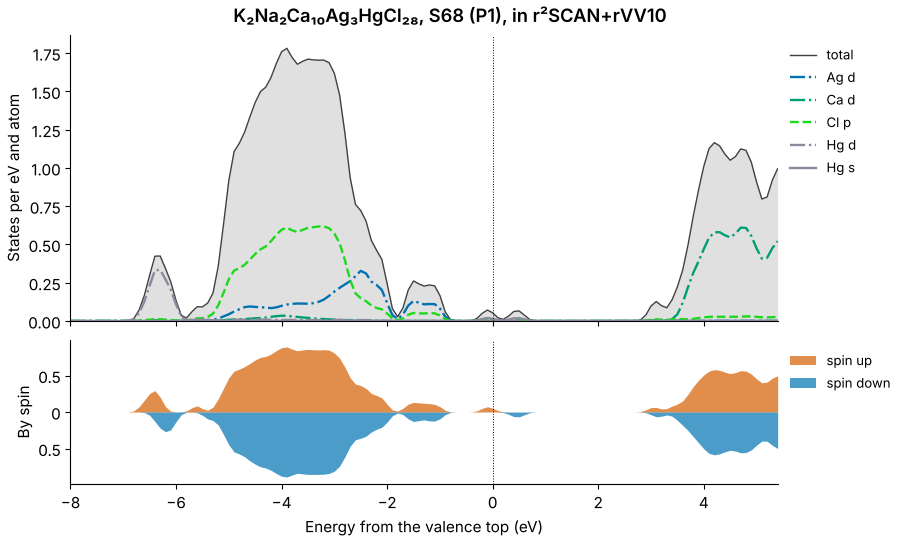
Density of states of S68, smeared by 0.1 eV. The gap on the k-mesh is 0.32 eV. The valence top has most weight on Hg s, and the conduction bottom on Hg s. No bands along a path were calculated for this cell of 46 atoms.

S811, an ordered state, has 46 atoms in the cell that was calculated.
Relaxed:
P1; a 8.714, b 11.850, c 12.002, α 98.7, β 99.8, γ 100.1
K 0.204 0.475 0.437
K 0.182 0.258 0.013
Na 0.679 0.758 0.031
Na 0.441 0.005 0.030
Ca 0.429 0.405 0.787
Ca 0.072 0.993 0.220
Ca 0.220 0.062 0.631
Ca 0.168 0.649 0.790
Ca 0.288 0.729 0.211
Ca 0.675 0.953 0.409
Ca 0.909 0.897 0.796
Ca 0.574 0.490 0.224
Ca 0.690 0.152 0.789
Ca 0.811 0.238 0.231
Ag 0.001 0.738 0.482
Ag 0.552 0.272 0.509
Ag 0.704 0.598 0.635
Hg 0.924 0.498 0.017
Cl 0.430 0.605 0.709
Cl 0.112 0.996 0.002
Cl 0.882 0.686 0.854
Cl 0.749 0.995 0.177
Cl 0.354 0.761 0.999
Cl 0.276 0.739 0.431
Cl 0.881 0.475 0.268
Cl 0.185 0.867 0.726
Cl 0.010 0.965 0.431
Cl 0.756 0.813 0.572
Cl 0.978 0.556 0.585
Cl 0.984 0.757 0.161
Cl 0.649 0.945 0.868
Cl 0.119 0.225 0.267
Cl 0.968 0.110 0.734
Cl 0.594 0.515 0.003
Cl 0.402 0.180 0.843
Cl 0.260 0.497 0.175
Cl 0.832 0.250 0.007
Cl 0.780 0.191 0.441
Cl 0.384 0.970 0.269
Cl 0.708 0.367 0.735
Cl 0.550 0.468 0.438
Cl 0.275 0.276 0.577
Cl 0.509 0.037 0.581
Cl 0.505 0.248 0.162
Cl 0.154 0.436 0.850
Cl 0.612 0.732 0.267
K has 8 Cl at 3.02–3.57 Å; Na has 7 Cl at 2.80–3.30 Å; Ca has 6 or 7 Cl at 2.65–3.05 Å; Ag has 4 or 5 Cl at 2.56–3.02 Å (uncounted ones from 3.11); Hg has 7 Cl at 2.88–3.21 Å.
By those neighbours, the K polyhedra share edges with one another and form isolated groups; the Na polyhedra share faces with one another and form isolated groups; the Ca polyhedra share corners and edges with one another and form a three-dimensional network; the Ag polyhedra share corners and edges with one another and form isolated groups; no two Hg share an anion. All the bonds between cations and anions together form a three-dimensional network.
Volume 25.67 Å³/atom. Energy +11.4 meV/atom above DFT's lowest, where the learned potential had +10.7 above its own lowest of these.
On the final k-mesh, 3×2×2, the largest force is 0.012 eV/Å.
The gap is 0.66 eV, and the smallest direct one 1.09 eV.
The valence top lies at k = (0.333, 0.500, 0.500) in the calculated cell's axes in the up spin, and is 55% Hg s, 35% Cl p and 4% Ag d. Its inverse masses along x, y and z are 0.08, 0.04 and 0.06 per electron mass.
The conduction bottom lies at k = (0.000, 0.000, 0.000) in the calculated cell's axes in the down spin, and is 63% Hg s, 28% Cl p and 4% Cl s. Its inverse masses along x, y and z are 0.28, 0.24 and 0.14 per electron mass.
The net moment's size is 1.00 μB for the 46 atoms, with Hg 0.33 in the atoms' spheres.
The relaxation and the bands in r²SCAN+rVV10 took 14003 s on 16 CPU cores (Intel(R) Xeon(R) Processor).

S87, an ordered state of polymorph S68, has 46 atoms in the cell that was calculated.
Its relaxation, from the learned potential's structure, with the volume in Å³/atom, the pressure in GPa, the largest force in eV/Å and the energy in meV/atom above the last step's:
26.047 +0.01 0.061 +0.37
25.530 +0.69 0.093 +1.00
25.927 +0.06 0.025 0.00
Relaxed:
P1; a 6.705, b 7.426, c 23.954, α 90.2, β 90.3, γ 90.1
K 0.584 0.543 0.397
K 0.068 0.592 0.736
Na 0.061 0.465 0.499
Na 0.548 0.316 0.564
Ca 0.013 0.063 0.397
Ca 0.035 0.174 0.856
Ca 0.539 0.671 0.854
Ca 0.549 0.654 0.133
Ca 0.035 0.157 0.134
Ca 0.542 0.972 0.275
Ca 0.044 0.479 0.277
Ca 0.493 0.097 0.733
Ca 0.533 0.991 0.998
Ca 0.046 0.494 0.998
Ag 0.554 0.931 0.487
Ag 0.543 0.689 0.638
Ag 0.016 0.197 0.643
Hg 0.025 0.883 0.566
Cl 0.244 0.142 0.504
Cl 0.403 0.639 0.528
Cl 0.898 0.768 0.458
Cl 0.754 0.238 0.468
Cl 0.283 0.414 0.089
Cl 0.296 0.913 0.089
Cl 0.727 0.975 0.898
Cl 0.863 0.487 0.895
Cl 0.374 0.911 0.375
Cl 0.175 0.399 0.380
Cl 0.884 0.502 0.605
Cl 0.666 0.024 0.624
Cl 0.742 0.950 0.177
Cl 0.840 0.450 0.179
Cl 0.357 0.364 0.814
Cl 0.244 0.896 0.817
Cl 0.238 0.197 0.955
Cl 0.343 0.693 0.953
Cl 0.785 0.735 0.043
Cl 0.795 0.237 0.043
Cl 0.231 0.174 0.235
Cl 0.366 0.663 0.235
Cl 0.667 0.760 0.751
Cl 0.861 0.233 0.756
Cl 0.214 0.909 0.674
Cl 0.369 0.380 0.666
Cl 0.865 0.785 0.316
Cl 0.754 0.249 0.317
K has 7 Cl at 2.95–3.43 Å; Na has 6 Cl at 2.70–2.99 Å; Ca has 6 or 7 Cl at 2.67–3.04 Å; Ag has 5 or 6 Cl at 2.59–2.93 Å; Hg has 6 Cl at 2.84–3.25 Å.
By those neighbours, no two K share an anion; the Na polyhedra share edges with one another and form chains; the Ca polyhedra share corners and edges with one another and form sheets; the Ag polyhedra share corners with one another and form sheets; no two Hg share an anion. All the bonds between cations and anions together form a three-dimensional network.

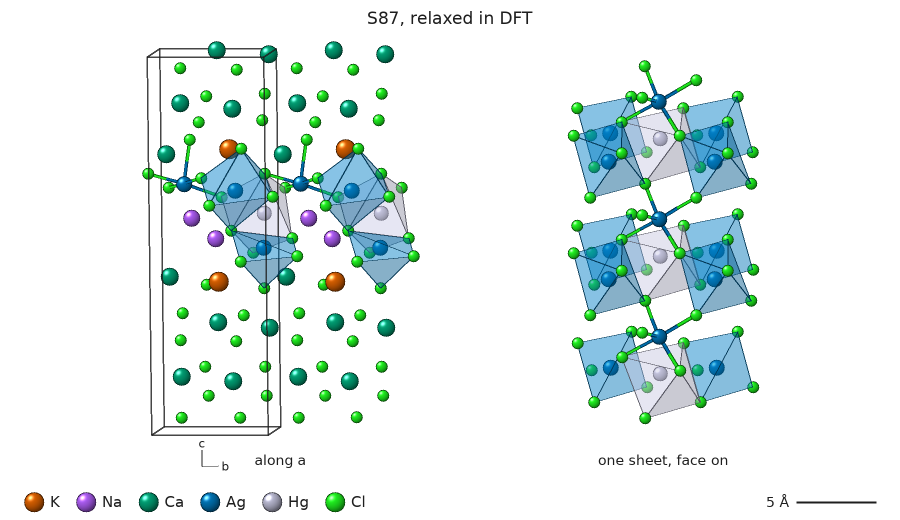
S87, relaxed in DFT, seen along a (left) and as one sheet, face on (right), with its conventional cell outlined. Polyhedra are drawn round Ag and Hg where four to nine neighbours enclose it, and the bonds of K, Na and Ca are left out.

Volume 25.93 Å³/atom. Energy +4.8 meV/atom above DFT's lowest, where the learned potential had +4.3 above its own lowest of these.
On the final k-mesh, 5×5×2, the largest force is 0.025 eV/Å.
The gap is 0.37 eV, and the smallest direct one 1.00 eV.
The valence top lies at k = (0.000, 0.400, 0.000) in the calculated cell's axes in the up spin, and is 49% Hg s, 36% Cl p and 10% Ag d. Its inverse masses along x, y and z are 0.02, 0.55 and 0.00 per electron mass.
The conduction bottom lies at k = (0.000, 0.000, 0.000) in the calculated cell's axes in the down spin, and is 50% Hg s, 34% Cl p, 6% Cl s and 5% Ag d. Its inverse masses along x, y and z are 0.40, 0.92 and 0.02 per electron mass.
The net moment's size is 1.00 μB for the 46 atoms, with Cl 0.00 to 0.05 and Hg 0.30 in the atoms' spheres.
The relaxation and the bands in r²SCAN+rVV10 took 5115 s on 60 CPU cores (Intel(R) Xeon(R) Processor), not counting earlier runs of it.
The density of states per eV and atom, smeared by 0.1 eV, against the energy in eV from the valence top. An orbital's share counts only what lies in the atoms' spheres. Energies with no states are left out. Columns: total, Cl p, Ca d, Ag d, Hg d, up, down.
-6.8: 0.01 0.00 0.00 0.00 0.01 0.01 0.00
-6.6: 0.12 0.01 0.00 0.00 0.09 0.12 0.00
-6.4: 0.35 0.01 0.00 0.00 0.27 0.27 0.09
-6.2: 0.37 0.01 0.00 0.00 0.30 0.15 0.22
-6.0: 0.22 0.01 0.00 0.00 0.17 0.01 0.21
-5.8: 0.03 0.00 0.00 0.00 0.02 0.01 0.02
-5.6: 0.08 0.02 0.00 0.00 0.01 0.08 0.00
-5.4: 0.14 0.03 0.00 0.01 0.01 0.05 0.09
-5.2: 0.44 0.13 0.00 0.02 0.01 0.21 0.23
-5.0: 1.01 0.30 0.01 0.04 0.01 0.52 0.49
-4.8: 1.13 0.34 0.01 0.07 0.01 0.56 0.57
-4.6: 1.35 0.41 0.02 0.08 0.01 0.68 0.67
-4.4: 1.58 0.50 0.02 0.10 0.01 0.79 0.79
-4.2: 1.70 0.56 0.03 0.10 0.01 0.84 0.85
-4.0: 1.79 0.62 0.04 0.10 0.01 0.90 0.90
-3.8: 1.61 0.57 0.03 0.09 0.01 0.81 0.81
-3.6: 1.59 0.57 0.02 0.09 0.01 0.80 0.79
-3.4: 1.75 0.63 0.02 0.12 0.01 0.88 0.87
-3.2: 1.76 0.64 0.01 0.16 0.01 0.88 0.89
-3.0: 1.52 0.54 0.01 0.18 0.01 0.77 0.76
-2.8: 1.00 0.31 0.00 0.23 0.01 0.50 0.50
-2.6: 0.71 0.15 0.00 0.31 0.01 0.36 0.35
-2.4: 0.73 0.14 0.00 0.35 0.01 0.36 0.36
-2.2: 0.45 0.09 0.00 0.21 0.00 0.21 0.24
-2.0: 0.25 0.05 0.00 0.12 0.00 0.12 0.13
-1.8: 0.14 0.03 0.00 0.07 0.00 0.07 0.07
-1.6: 0.17 0.03 0.00 0.09 0.00 0.08 0.08
-1.4: 0.15 0.03 0.00 0.08 0.00 0.07 0.08
-1.2: 0.21 0.04 0.00 0.10 0.00 0.11 0.10
-1.0: 0.17 0.04 0.00 0.08 0.00 0.08 0.09
-0.8: 0.05 0.01 0.00 0.03 0.00 0.02 0.03
-0.6: 0.01 0.00 0.00 0.01 0.00 0.00 0.01
-0.2: 0.04 0.01 0.00 0.00 0.00 0.04 0.00
0.0: 0.06 0.01 0.00 0.00 0.00 0.06 0.00
0.2: 0.01 0.00 0.00 0.00 0.00 0.00 0.00
0.4: 0.05 0.01 0.00 0.00 0.00 0.00 0.05
0.6: 0.06 0.01 0.00 0.00 0.00 0.00 0.06
2.8: 0.02 0.00 0.00 0.00 0.00 0.02 0.01
3.0: 0.07 0.00 0.00 0.00 0.00 0.04 0.03
3.2: 0.07 0.01 0.00 0.00 0.00 0.03 0.03
3.4: 0.14 0.01 0.02 0.00 0.00 0.07 0.07
3.6: 0.48 0.02 0.17 0.00 0.00 0.24 0.24
3.8: 0.78 0.02 0.35 0.00 0.00 0.39 0.39
4.0: 1.06 0.03 0.51 0.00 0.00 0.53 0.53
4.2: 1.13 0.03 0.57 0.00 0.00 0.56 0.57
4.4: 1.06 0.03 0.55 0.00 0.00 0.53 0.53
4.6: 1.13 0.03 0.61 0.00 0.00 0.57 0.56
4.8: 1.14 0.03 0.62 0.00 0.00 0.57 0.57
5.0: 0.87 0.03 0.45 0.00 0.00 0.43 0.44
5.2: 0.76 0.02 0.38 0.00 0.00 0.38 0.37
5.4: 0.98 0.03 0.50 0.00 0.00 0.49 0.49

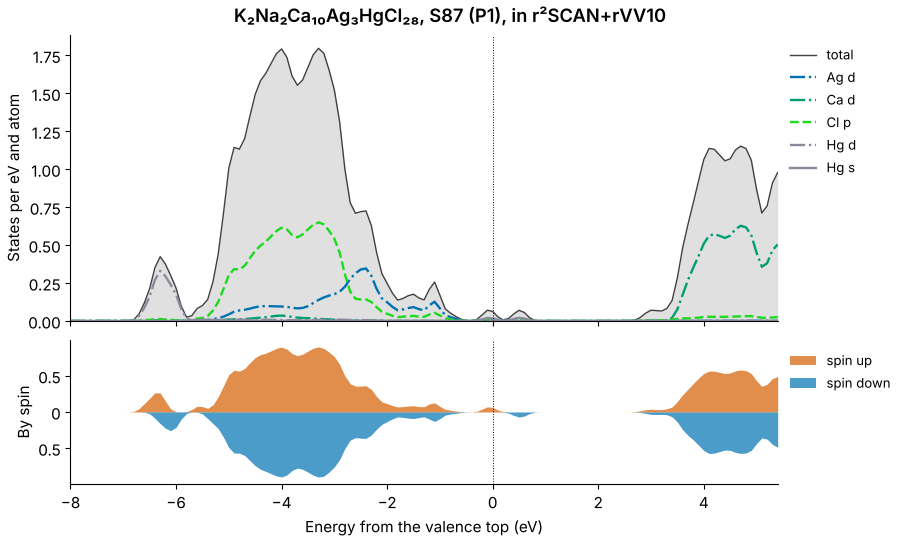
Density of states of S87, smeared by 0.1 eV. The gap on the k-mesh is 0.37 eV. The valence top has most weight on Hg s, and the conduction bottom on Hg s. No bands along a path were calculated for this cell of 46 atoms.

S91, an ordered state, has 46 atoms in the cell that was calculated.
Relaxed:
P1; a 6.666, b 7.555, c 23.994, α 96.8, β 90.2, γ 90.1
K 0.490 0.973 0.455
K 0.902 0.486 0.456
Na 0.457 0.535 0.350
Na 0.438 0.254 0.658
Ca 0.950 0.118 0.571
Ca 0.954 0.049 0.349
Ca 0.449 0.615 0.569
Ca 0.962 0.777 0.857
Ca 0.459 0.277 0.857
Ca 0.457 0.392 0.136
Ca 0.980 0.903 0.134
Ca 0.967 0.604 0.268
Ca 0.466 0.014 0.998
Ca 0.958 0.514 0.000
Ag 0.971 0.772 0.664
Ag 0.453 0.090 0.269
Ag 0.917 0.346 0.756
Hg 0.492 0.851 0.748
Cl 0.778 0.796 0.541
Cl 0.616 0.286 0.541
Cl 0.057 0.105 0.459
Cl 0.342 0.600 0.461
Cl 0.738 0.614 0.096
Cl 0.690 0.109 0.094
Cl 0.279 0.988 0.897
Cl 0.151 0.494 0.900
Cl 0.613 0.221 0.371
Cl 0.786 0.735 0.369
Cl 0.130 0.435 0.604
Cl 0.271 0.934 0.606
Cl 0.228 0.152 0.185
Cl 0.198 0.645 0.179
Cl 0.659 0.548 0.818
Cl 0.782 0.067 0.824
Cl 0.766 0.794 0.958
Cl 0.652 0.300 0.960
Cl 0.207 0.280 0.046
Cl 0.217 0.784 0.044
Cl 0.805 0.922 0.240
Cl 0.631 0.424 0.240
Cl 0.274 0.194 0.757
Cl 0.118 0.662 0.754
Cl 0.799 0.098 0.674
Cl 0.632 0.579 0.668
Cl 0.120 0.353 0.326
Cl 0.270 0.834 0.320
K has 7 Cl at 3.01–3.60 Å; Na has 6 Cl at 2.66–3.09 Å; Ca has 6 Cl at 2.65–2.85 Å; Ag has 5 Cl at 2.59–2.96 Å; Hg has 5 Cl at 2.82–3.20 Å.
By those neighbours, the K polyhedra share corners and edges with one another and form sheets; no two Na share an anion; the Ca polyhedra share corners, edges and faces with one another and form sheets; the Ag polyhedra share corners with one another and form isolated groups and chains; no two Hg share an anion. All the bonds between cations and anions together form a three-dimensional network.
Volume 26.08 Å³/atom. Energy +6.4 meV/atom above DFT's lowest, where the learned potential had +4.3 above its own lowest of these.
On the final k-mesh, 5×5×2, the largest force is 0.017 eV/Å.
The gap is 0.24 eV, and the smallest direct one 1.51 eV.
The valence top lies at k = (0.400, 0.400, 0.000) in the calculated cell's axes in the up spin, and is 50% Hg s, 38% Cl p and 9% Ag d. Its inverse masses along x, y and z are 0.24, 0.59 and 0.00 per electron mass.
The conduction bottom lies at k = (0.000, 0.000, 0.000) in the calculated cell's axes in the down spin, and is 59% Hg s, 29% Cl p and 6% Cl s. Its inverse masses along x, y and z are 0.80, 1.31 and 0.01 per electron mass.
The net moment's size is 0.99 μB for the 46 atoms, with Cl 0.00 to 0.06 and Hg 0.30 in the atoms' spheres.
The relaxation and the bands in r²SCAN+rVV10 took 5928 s on 60 CPU cores (AMD EPYC), not counting earlier runs of it.
